# The electronic structure of KRbV3AgO9, state by state (part 2 of 2)

The nominal charges in KRbV3AgO9 are K +1, Rb +1, V +5, Ag +1 and O -2. A search with a learned interatomic potential found its low states, of which a few were chosen to stand for the rest. The states were relaxed in DFT (VASP 6.6.1, r²SCAN+rVV10, PAW, a cutoff of 600 eV, no spin-orbit coupling and no U), keeping their symmetry. They were picked by the potential's energies, as the lowest states of the close polymorphs and of some unlike ones, with samples of the orderings, so some low states are left out. The relaxations used a coarser k-mesh than the final energies and bands. A structure is given by its space group, its conventional cell in Å and degrees, and one atom of each site, with its Wyckoff position and fractional coordinates. Wave vectors and meshes refer to the primitive cell that was calculated, which isn't always the one printed. An atom's neighbours are those within 1.2 times the distance of its nearest, with each distance scaled by the two atoms' covalent radii, and any within the sum of those radii.

F2-455, an ordering of polymorph F2, has 60 atoms in the cell that was calculated.
Relaxed:
P1; a 8.591, b 10.676, c 11.813, α 102.7, β 96.9, γ 111.8
K 0.836 0.293 0.351
K 0.677 0.267 0.656
K 0.961 0.882 0.157
K 0.275 0.312 0.848
Rb 0.480 0.946 0.321
Rb 0.619 0.549 0.166
Rb 0.945 0.978 0.831
Rb 0.175 0.620 0.363
V 0.650 0.979 0.044
V 0.248 0.129 0.449
V 0.924 0.093 0.554
V 0.587 0.197 0.932
V 0.307 0.648 0.048
V 0.917 0.797 0.450
V 0.600 0.752 0.560
V 0.260 0.877 0.950
V 0.973 0.315 0.044
V 0.580 0.458 0.445
V 0.275 0.428 0.567
V 0.920 0.537 0.931
Ag 0.319 0.203 0.156
Ag 0.592 0.653 0.848
Ag 0.328 0.936 0.662
Ag 0.013 0.621 0.659
O 0.772 0.143 0.994
O 0.476 0.016 0.953
O 0.801 0.899 0.546
O 0.403 0.322 0.489
O 0.960 0.164 0.698
O 0.477 0.157 0.794
O 0.737 0.039 0.188
O 0.244 0.084 0.304
O 0.773 0.128 0.487
O 0.800 0.611 0.989
O 0.735 0.874 0.981
O 0.747 0.452 0.523
O 0.432 0.839 0.049
O 0.133 0.705 0.980
O 0.438 0.556 0.505
O 0.029 0.989 0.452
O 0.648 0.760 0.701
O 0.183 0.834 0.804
O 0.366 0.666 0.191
O 0.931 0.733 0.313
O 0.461 0.823 0.537
O 0.499 0.279 0.021
O 0.421 0.577 0.976
O 0.370 0.069 0.518
O 0.095 0.484 0.006
O 0.796 0.346 0.934
O 0.127 0.233 0.529
O 0.696 0.654 0.442
O 0.356 0.481 0.711
O 0.886 0.518 0.787
O 0.980 0.373 0.185
O 0.549 0.369 0.305
O 0.118 0.479 0.537
O 0.176 0.979 0.021
O 0.117 0.247 0.028
O 0.057 0.771 0.540
Rb has 7 or 8 O at 2.72–3.26 Å; K has 6 O at 2.58–3.05 Å (uncounted ones from 3.14); V has 5 O at 1.63–2.04 Å, not counting any longer bonds; Ag has 5 O at 2.23–2.52 Å.
By those neighbours, the Rb polyhedra share corners and edges with one another and form isolated groups and chains; the K polyhedra share corners and edges with one another and form chains; the V polyhedra share corners and edges with one another and form chains; the Ag polyhedra share edges with one another and form isolated groups. All the bonds between cations and anions together form a three-dimensional network.
Volume 15.95 Å³/atom. Energy +25.7 meV/atom above DFT's lowest, where the learned potential had +15.2 above its own lowest of these.
On the final k-mesh, 3×3×2, the largest force is 0.033 eV/Å.
The gap is 2.10 eV, and direct to within 0.005 eV.
The valence top lies at k = (0.000, 0.333, 0.500) in the calculated cell's axes, and is 62% Ag d, 24% O p and 11% V d. Its inverse masses along x, y and z are 0.02, 0.07 and 0.07 per electron mass.
The conduction bottom lies at k = (0.333, 0.000, 0.500) in the calculated cell's axes, and is 84% V d and 11% O p. Its inverse masses along x, y and z are 0.14, 0.19 and 0.19 per electron mass.
The relaxation and the bands in r²SCAN+rVV10 took 13793 s on 60 CPU cores (Intel(R) Xeon(R) Processor).
In our DFT code, on that code's own k-mesh, r²SCAN without rVV10 gives a gap of 2.09 eV and the hybrid with 26.7% exact exchange 4.35 eV. That share is 1/ε∞, with ε∞ = 3.75 from r²SCAN's linear response for F1-1, since this one's own ε∞ wasn't calculated. Adding the shift gives 4.36 eV.

F2-901, an ordering of polymorph F2, has 60 atoms in the cell that was calculated.
Relaxed:
P1; a 8.568, b 10.669, c 11.835, α 102.2, β 97.7, γ 111.6
Rb 0.506 0.957 0.343
K 0.841 0.281 0.346
Rb 0.956 0.878 0.163
Rb 0.592 0.627 0.825
K 0.279 0.332 0.868
K 0.946 0.995 0.852
Rb 0.369 0.930 0.665
K 0.013 0.596 0.646
V 0.643 0.981 0.046
V 0.245 0.129 0.436
V 0.942 0.086 0.554
V 0.592 0.209 0.942
V 0.303 0.656 0.060
V 0.910 0.785 0.435
V 0.610 0.752 0.559
V 0.251 0.882 0.946
V 0.982 0.324 0.058
V 0.588 0.457 0.453
V 0.259 0.423 0.548
V 0.918 0.533 0.936
Ag 0.630 0.521 0.151
Ag 0.327 0.217 0.166
Ag 0.655 0.272 0.658
Ag 0.189 0.610 0.344
O 0.769 0.158 0.021
O 0.470 0.018 0.940
O 0.801 0.891 0.524
O 0.374 0.324 0.460
O 0.037 0.128 0.694
O 0.512 0.205 0.805
O 0.724 0.027 0.191
O 0.264 0.083 0.297
O 0.786 0.142 0.541
O 0.812 0.603 0.015
O 0.737 0.888 0.980
O 0.716 0.393 0.514
O 0.425 0.838 0.039
O 0.129 0.695 0.961
O 0.485 0.561 0.558
O 0.034 0.980 0.436
O 0.637 0.831 0.700
O 0.148 0.845 0.807
O 0.308 0.692 0.202
O 0.825 0.706 0.293
O 0.450 0.771 0.480
O 0.507 0.293 0.033
O 0.444 0.589 0.030
O 0.390 0.103 0.522
O 0.104 0.482 0.004
O 0.809 0.350 0.951
O 0.104 0.225 0.499
O 0.744 0.650 0.494
O 0.256 0.460 0.690
O 0.830 0.497 0.793
O 0.013 0.398 0.200
O 0.563 0.409 0.306
O 0.135 0.483 0.478
O 0.181 0.983 0.028
O 0.112 0.243 0.035
O 0.076 0.749 0.479
K has 6 or 7 O at 2.60–3.03 Å; Rb has 6 or 7 O at 2.66–3.10 Å; V has 5 O at 1.63–2.04 Å, not counting any longer bonds; Ag has 5 O at 2.22–2.48 Å.
By those neighbours, the K polyhedra share corners and edges with one another and form chains; the Rb polyhedra share corners and edges with one another and form sheets; the V polyhedra share corners and edges with one another and form chains; the Ag polyhedra share edges with one another and form isolated groups. All the bonds between cations and anions together form a three-dimensional network.
Volume 15.94 Å³/atom. Energy +27.7 meV/atom above DFT's lowest, where the learned potential had +16.5 above its own lowest of these.
On the final k-mesh, 3×3×2, the largest force is 0.022 eV/Å.
The gap is 2.12 eV, and direct.
The valence top lies at k = (0.333, 0.000, 0.500) in the calculated cell's axes, and is 62% Ag d, 24% O p and 10% V d. Its inverse masses along x, y and z are 0.04, 0.05 and 0.13 per electron mass.
The conduction bottom lies at k = (0.333, 0.000, 0.500) in the calculated cell's axes, and is 84% V d and 11% O p. Its inverse masses along x, y and z are 0.15, 0.18 and 0.19 per electron mass.
The relaxation and the bands in r²SCAN+rVV10 took 7424 s on 60 CPU cores (Intel(R) Xeon(R) Processor), not counting earlier runs of it.
In our DFT code, on that code's own k-mesh, r²SCAN without rVV10 gives a gap of 2.12 eV and the hybrid with 26.7% exact exchange 4.38 eV. That share is 1/ε∞, with ε∞ = 3.75 from r²SCAN's linear response for F1-1, since this one's own ε∞ wasn't calculated. Adding the shift gives 4.39 eV.

F3-1, one ordering of polymorph F3, has 60 atoms in the cell that was calculated.
Its relaxation, from the learned potential's structure, with the volume in Å³/atom, the pressure in GPa, the largest force in eV/Å and the energy in meV/atom above the last step's:
15.978 -1.16 0.210 +1.65
15.660 -0.73 0.240 +1.17
15.564 +0.03 0.155 +0.45
15.727 +0.13 0.170 +0.61
15.767 -0.11 0.084 +0.23
15.769 -0.19 0.093 +0.29
15.673 -0.01 0.045 +0.07
15.702 -0.18 0.063 +0.08
15.673 -0.02 0.045 +0.07
15.362 +0.53 0.120 +0.77
15.700 -0.16 0.175 +0.38
15.689 -0.07 0.067 0.00
15.683 -0.08 0.050 +0.06
15.657 +0.03 0.046 +0.01
15.674 -0.04 0.021 0.00
Relaxed:
P1; a 8.736, b 9.802, c 11.891, α 79.9, β 73.3, γ 76.1
K 0.472 0.470 0.999
K 0.517 0.969 0.533
K 0.672 0.121 0.851
K 0.972 0.966 0.006
Rb 0.369 0.869 0.227
Rb 0.829 0.756 0.676
Rb 0.870 0.350 0.239
Rb 0.294 0.293 0.669
V 0.270 0.704 0.564
V 0.428 0.442 0.305
V 0.611 0.129 0.205
V 0.237 0.206 0.015
V 0.911 0.404 0.919
V 0.075 0.018 0.661
V 0.783 0.218 0.552
V 0.930 0.940 0.308
V 0.113 0.635 0.193
V 0.728 0.717 0.019
V 0.402 0.883 0.905
V 0.588 0.517 0.663
Ag 0.143 0.640 0.857
Ag 0.200 0.182 0.360
Ag 0.690 0.687 0.357
Ag 0.014 0.491 0.488
O 0.401 0.781 0.460
O 0.274 0.798 0.885
O 0.724 0.759 0.148
O 0.313 0.573 0.218
O 0.610 0.082 0.079
O 0.063 0.823 0.202
O 0.593 0.574 0.782
O 0.853 0.798 0.911
O 0.206 0.097 0.559
O 0.034 0.270 0.999
O 0.024 0.489 0.802
O 0.286 0.020 0.997
O 0.304 0.361 0.414
O 0.481 0.058 0.314
O 0.046 0.013 0.357
O 0.382 0.566 0.647
O 0.148 0.643 0.510
O 0.144 0.829 0.665
O 0.926 0.303 0.467
O 0.792 0.327 0.881
O 0.239 0.232 0.148
O 0.816 0.072 0.221
O 0.117 0.592 0.064
O 0.559 0.319 0.204
O 0.059 0.074 0.786
O 0.363 0.289 0.911
O 0.715 0.591 0.551
O 0.527 0.768 0.994
O 0.511 0.950 0.779
O 0.783 0.529 0.018
O 0.813 0.853 0.415
O 0.975 0.564 0.297
O 0.545 0.514 0.353
O 0.875 0.062 0.632
O 0.677 0.181 0.473
O 0.647 0.327 0.662
Rb has 7 or 9 O at 2.74–3.25 Å; K has 6 to 8 O at 2.59–3.05 Å (uncounted ones from 3.14); V has 4 O at 1.62–1.81 Å; Ag has 5 or 6 O at 2.20–2.67 Å.
By those neighbours, the Rb polyhedra share corners with one another and form isolated groups; the K polyhedra share corners and edges with one another and form isolated groups; the V polyhedra share corners with one another and form chains; the Ag polyhedra share edges with one another and form isolated groups. All the bonds between cations and anions together form a three-dimensional network.

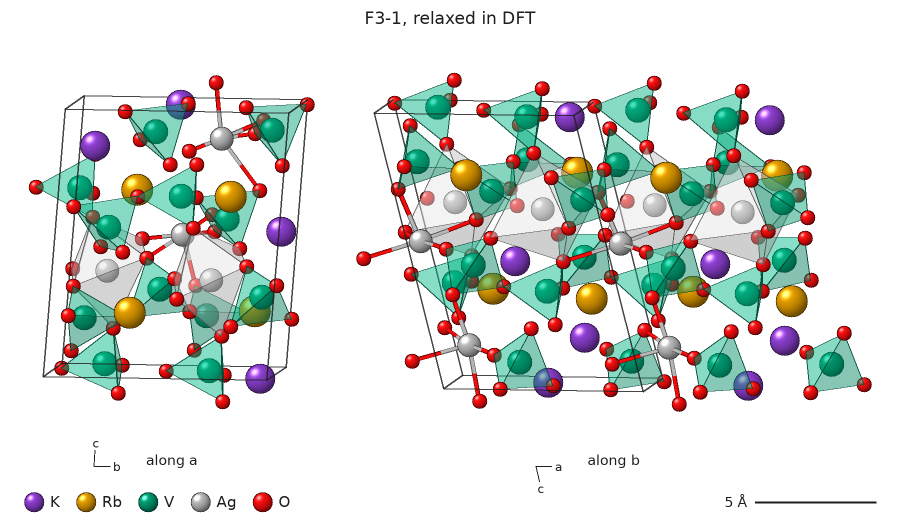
F3-1, relaxed in DFT, seen along a (left) and along b (right), with its conventional cell outlined. Polyhedra are drawn round V and Ag where four to nine neighbours enclose it, and the bonds of K and Rb are left out.

Volume 15.67 Å³/atom. Energy +13.6 meV/atom above DFT's lowest, where the learned potential had +11.7 above its own lowest of these.
On the final k-mesh, 3×3×2, the largest force is 0.024 eV/Å.
The gap is 2.17 eV, and the smallest direct one 2.18 eV.
The valence top lies at k = (0.000, 0.333, 0.000) in the calculated cell's axes, and is 64% Ag d, 26% O p and 8% V d. Its inverse masses along x, y and z are 0.15, 0.02 and 0.01 per electron mass.
The conduction bottom lies at k = (0.000, 0.000, 0.500) in the calculated cell's axes, and is 82% V d and 13% O p. Its inverse masses along x, y and z are 0.26, 0.21 and 0.03 per electron mass.
The relaxation and the bands in r²SCAN+rVV10 took 7399 s on 60 CPU cores (AMD EPYC), not counting earlier runs of it.
In our DFT code, on that code's own k-mesh, r²SCAN without rVV10 gives a gap of 2.18 eV and the hybrid with 26.7% exact exchange 4.45 eV. That share is 1/ε∞, with ε∞ = 3.75 from r²SCAN's linear response for F1-1, since this one's own ε∞ wasn't calculated. Adding the shift gives 4.44 eV.
The density of states per eV and atom, smeared by 0.1 eV, against the energy in eV from the valence top. An orbital's share counts only what lies in the atoms' spheres. Energies with no states are left out. Columns: total, O p, V d, Ag d.
-5.4: 0.10 0.06 0.03 0.00
-5.2: 1.07 0.60 0.26 0.01
-5.0: 0.95 0.53 0.20 0.01
-4.8: 0.50 0.26 0.09 0.01
-4.6: 0.83 0.41 0.15 0.02
-4.4: 1.06 0.53 0.20 0.03
-4.2: 1.02 0.51 0.18 0.04
-4.0: 0.96 0.49 0.16 0.05
-3.8: 1.13 0.59 0.18 0.04
-3.6: 1.05 0.56 0.15 0.04
-3.4: 0.93 0.51 0.12 0.04
-3.2: 0.82 0.46 0.09 0.04
-3.0: 0.88 0.50 0.08 0.04
-2.8: 0.90 0.53 0.07 0.04
-2.6: 0.94 0.57 0.06 0.05
-2.4: 0.85 0.52 0.04 0.05
-2.2: 0.80 0.49 0.03 0.07
-2.0: 0.90 0.54 0.03 0.11
-1.8: 0.85 0.52 0.02 0.11
-1.6: 0.98 0.59 0.02 0.14
-1.4: 0.70 0.37 0.01 0.17
-1.2: 0.77 0.21 0.02 0.43
-1.0: 0.85 0.23 0.02 0.48
-0.8: 0.35 0.10 0.01 0.19
-0.6: 0.13 0.03 0.01 0.07
-0.4: 0.12 0.02 0.01 0.08
-0.2: 0.48 0.10 0.04 0.29
0.0: 0.37 0.08 0.03 0.22
0.2: 0.02 0.00 0.00 0.01
2.0: 0.02 0.00 0.01 0.00
2.2: 0.18 0.02 0.12 0.00
2.4: 0.52 0.08 0.35 0.00
2.6: 0.71 0.11 0.47 0.01
2.8: 0.54 0.08 0.36 0.00
3.0: 0.65 0.10 0.43 0.00
3.2: 0.85 0.15 0.57 0.01
3.4: 0.52 0.10 0.34 0.00
3.6: 0.25 0.05 0.16 0.00
3.8: 0.51 0.09 0.33 0.00
4.0: 0.57 0.10 0.35 0.00
4.2: 0.58 0.09 0.33 0.00
4.4: 0.41 0.07 0.21 0.00
4.6: 0.42 0.08 0.21 0.00
4.8: 0.55 0.11 0.28 0.00
5.0: 0.61 0.14 0.31 0.00
5.2: 0.85 0.20 0.44 0.00
5.4: 0.99 0.24 0.51 0.01
5.6: 0.43 0.11 0.20 0.00
5.8: 0.11 0.03 0.03 0.00
6.0: 0.13 0.03 0.02 0.00

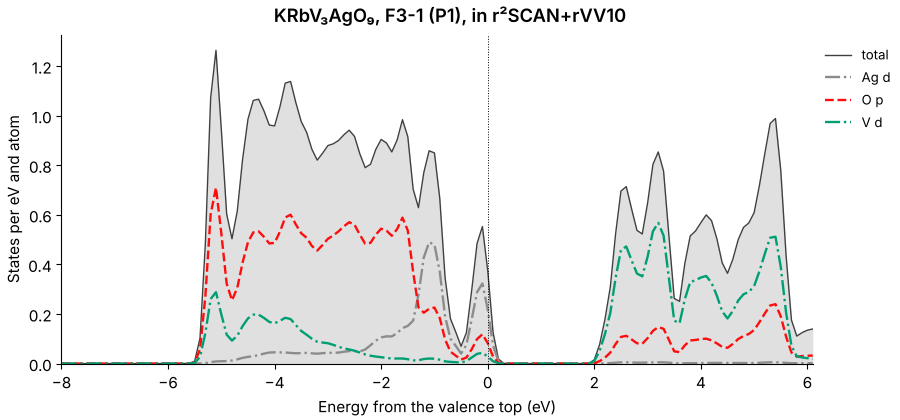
Density of states of F3-1, smeared by 0.1 eV. The gap on the k-mesh is 2.17 eV. The valence top has most weight on Ag d, and the conduction bottom on V d. No bands along a path were calculated for this cell of 60 atoms.

F3-193, an ordering of polymorph F3, has 60 atoms in the cell that was calculated.
Its relaxation, from the learned potential's structure, with the volume in Å³/atom, the pressure in GPa, the largest force in eV/Å and the energy in meV/atom above the last step's:
16.213 -1.14 0.235 +1.78
15.913 -0.66 0.254 +1.30
15.774 +0.05 0.203 +0.84
15.855 +0.34 0.201 +0.70
15.981 -0.18 0.122 +0.40
15.883 -0.06 0.122 +0.20
15.892 -0.03 0.091 +0.16
15.892 +0.04 0.087 +0.18
15.584 +0.61 0.084 +0.78
15.907 -0.21 0.251 +0.26
15.871 +0.07 0.081 +0.03
15.889 -0.05 0.049 +0.05
15.886 -0.06 0.028 0.00
Relaxed:
P1; a 8.683, b 9.829, c 12.050, α 80.4, β 73.8, γ 76.1
K 0.671 0.117 0.849
K 0.866 0.371 0.219
K 0.314 0.293 0.666
K 0.192 0.192 0.358
Rb 0.467 0.454 0.000
Rb 0.966 0.956 0.009
Rb 0.371 0.852 0.232
Rb 0.819 0.782 0.662
V 0.272 0.716 0.565
V 0.422 0.453 0.316
V 0.621 0.138 0.207
V 0.234 0.196 0.005
V 0.918 0.396 0.909
V 0.094 0.026 0.665
V 0.771 0.215 0.558
V 0.922 0.936 0.318
V 0.104 0.631 0.199
V 0.728 0.705 0.014
V 0.400 0.871 0.910
V 0.592 0.520 0.660
Ag 0.510 0.984 0.498
Ag 0.143 0.638 0.852
Ag 0.690 0.690 0.361
Ag 0.009 0.496 0.490
O 0.402 0.802 0.468
O 0.273 0.787 0.885
O 0.731 0.749 0.139
O 0.306 0.570 0.224
O 0.633 0.113 0.074
O 0.050 0.816 0.215
O 0.596 0.578 0.778
O 0.845 0.788 0.904
O 0.237 0.095 0.565
O 0.026 0.260 0.996
O 0.042 0.478 0.800
O 0.285 0.007 0.003
O 0.297 0.386 0.430
O 0.495 0.047 0.299
O 0.043 0.988 0.377
O 0.387 0.572 0.640
O 0.151 0.663 0.505
O 0.145 0.837 0.667
O 0.887 0.305 0.454
O 0.803 0.325 0.860
O 0.244 0.240 0.128
O 0.823 0.082 0.233
O 0.107 0.595 0.070
O 0.554 0.323 0.225
O 0.086 0.077 0.788
O 0.358 0.270 0.895
O 0.729 0.586 0.552
O 0.522 0.754 0.000
O 0.512 0.939 0.791
O 0.788 0.517 0.010
O 0.787 0.858 0.418
O 0.973 0.550 0.299
O 0.543 0.535 0.352
O 0.893 0.080 0.637
O 0.650 0.148 0.508
O 0.641 0.330 0.663
Rb has 8 or 9 O at 2.74–3.14 Å; K has 6 to 8 O at 2.59–3.16 Å (uncounted ones from 3.18); V has 4 O at 1.62–1.81 Å; Ag has 4 to 6 O at 2.19–2.61 Å (uncounted ones from 2.71).
By those neighbours, the Rb polyhedra share corners and edges with one another and form chains; the K polyhedra share corners and edges with one another and form isolated groups; the V polyhedra share corners with one another and form chains; the Ag polyhedra share edges with one another and form isolated groups. All the bonds between cations and anions together form a three-dimensional network.

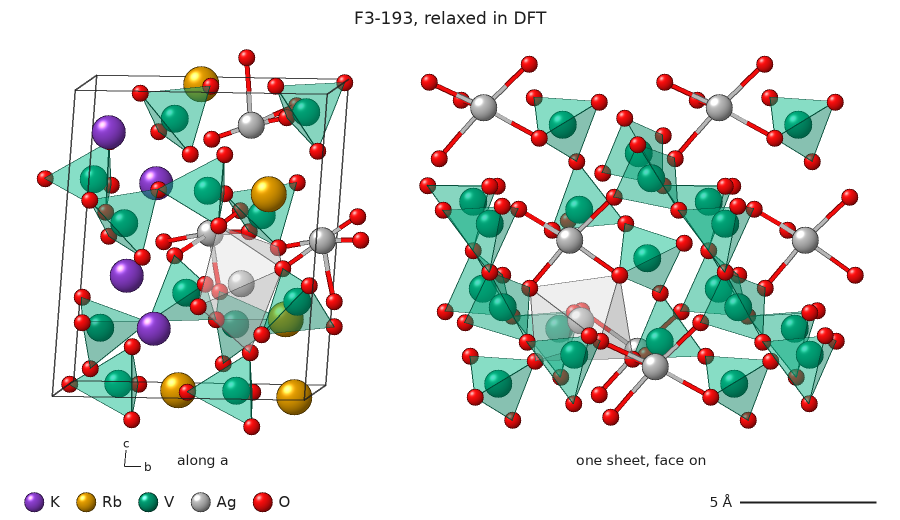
F3-193, relaxed in DFT, seen along a (left) and as one sheet, face on (right), with its conventional cell outlined. Polyhedra are drawn round V and Ag where four to nine neighbours enclose it, and the bonds of K and Rb are left out.

Volume 15.89 Å³/atom. Energy +20.2 meV/atom above DFT's lowest, where the learned potential had +16.8 above its own lowest of these.
On the final k-mesh, 3×3×2, the largest force is 0.031 eV/Å.
The gap is 2.17 eV, and the smallest direct one 2.18 eV.
The valence top lies at k = (0.000, 0.333, 0.000) in the calculated cell's axes, and is 64% Ag d, 24% O p and 8% V d. Its inverse masses along x, y and z are 0.10, 0.01 and 0.03 per electron mass.
The conduction bottom lies at k = (0.000, 0.000, 0.500) in the calculated cell's axes, and is 81% V d and 14% O p. Its inverse masses along x, y and z are 0.20, 0.08 and 0.04 per electron mass.
The relaxation and the bands in r²SCAN+rVV10 took 4732 s on 60 CPU cores (Intel(R) Xeon(R) Processor), not counting earlier runs of it.
In our DFT code, on that code's own k-mesh, r²SCAN without rVV10 gives a gap of 2.17 eV and the hybrid with 26.7% exact exchange 4.44 eV. That share is 1/ε∞, with ε∞ = 3.75 from r²SCAN's linear response for F1-1, since this one's own ε∞ wasn't calculated. Adding the shift gives 4.44 eV.
The density of states per eV and atom, smeared by 0.1 eV, against the energy in eV from the valence top. An orbital's share counts only what lies in the atoms' spheres. Energies with no states are left out. Columns: total, O p, V d, Ag d.
-5.6: 0.01 0.01 0.00 0.00
-5.4: 0.29 0.16 0.07 0.00
-5.2: 0.88 0.50 0.21 0.01
-5.0: 0.97 0.53 0.21 0.01
-4.8: 0.55 0.28 0.10 0.02
-4.6: 0.82 0.41 0.15 0.03
-4.4: 1.08 0.54 0.20 0.04
-4.2: 1.05 0.53 0.19 0.05
-4.0: 0.96 0.49 0.16 0.04
-3.8: 1.04 0.54 0.17 0.04
-3.6: 1.06 0.56 0.16 0.04
-3.4: 0.93 0.50 0.12 0.04
-3.2: 0.84 0.47 0.09 0.04
-3.0: 0.87 0.50 0.08 0.04
-2.8: 0.91 0.54 0.07 0.05
-2.6: 0.90 0.54 0.06 0.05
-2.4: 0.82 0.50 0.04 0.05
-2.2: 0.86 0.51 0.04 0.09
-2.0: 1.02 0.60 0.03 0.13
-1.8: 0.87 0.51 0.02 0.13
-1.6: 0.92 0.50 0.02 0.19
-1.4: 0.87 0.38 0.02 0.30
-1.2: 0.72 0.23 0.02 0.36
-1.0: 0.77 0.24 0.02 0.39
-0.8: 0.22 0.07 0.01 0.12
-0.6: 0.32 0.07 0.02 0.18
-0.4: 0.20 0.04 0.01 0.12
-0.2: 0.25 0.05 0.02 0.14
0.0: 0.31 0.07 0.03 0.18
0.2: 0.02 0.00 0.00 0.01
2.0: 0.02 0.00 0.01 0.00
2.2: 0.21 0.03 0.14 0.00
2.4: 0.56 0.09 0.37 0.00
2.6: 0.67 0.10 0.45 0.00
2.8: 0.57 0.09 0.38 0.00
3.0: 0.65 0.10 0.43 0.00
3.2: 0.85 0.15 0.56 0.01
3.4: 0.47 0.09 0.31 0.00
3.6: 0.28 0.05 0.18 0.00
3.8: 0.54 0.10 0.34 0.00
4.0: 0.62 0.10 0.36 0.00
4.2: 0.53 0.09 0.30 0.00
4.4: 0.39 0.07 0.20 0.00
4.6: 0.48 0.09 0.24 0.00
4.8: 0.50 0.10 0.25 0.00
5.0: 0.62 0.14 0.31 0.00
5.2: 0.90 0.21 0.46 0.00
5.4: 0.89 0.22 0.46 0.00
5.6: 0.48 0.12 0.22 0.00
5.8: 0.16 0.04 0.04 0.00
6.0: 0.10 0.03 0.02 0.00

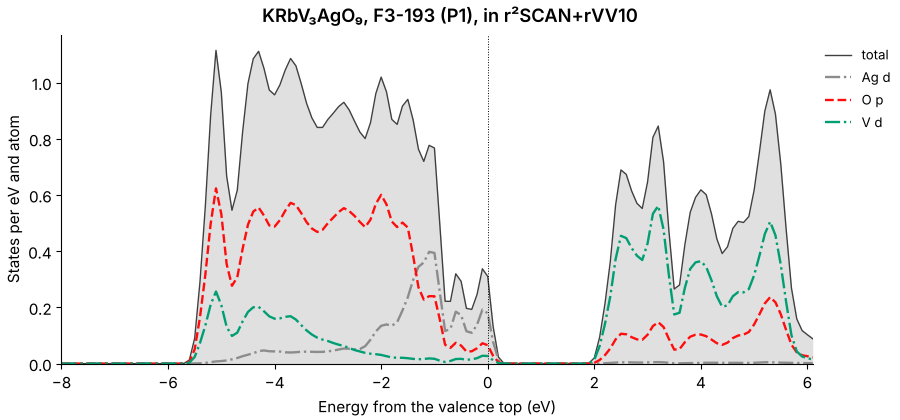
Density of states of F3-193, smeared by 0.1 eV. The gap on the k-mesh is 2.17 eV. The valence top has most weight on Ag d, and the conduction bottom on V d. No bands along a path were calculated for this cell of 60 atoms.

F3-38, an ordering of polymorph F3, has 60 atoms in the cell that was calculated.
Its relaxation, from the learned potential's structure, with the volume in Å³/atom, the pressure in GPa, the largest force in eV/Å and the energy in meV/atom above the last step's:
16.149 +1.25 1.866 +40.65
15.828 +1.80 1.893 +37.27
15.773 +1.53 1.688 +26.36
15.757 +1.36 1.549 +20.89
15.698 +0.69 1.167 +11.14
15.650 +0.15 0.819 +5.25
15.599 +0.11 0.777 +2.90
15.582 +0.09 0.568 +2.22
15.606 -0.09 1.008 +2.79
15.732 -0.47 0.761 +2.29
15.762 -0.03 0.486 +2.41
15.798 -0.16 0.659 +2.04
15.757 -0.40 0.420 +1.60
15.690 -0.13 0.582 +1.42
15.643 +0.14 0.369 +1.21
15.741 -0.08 0.630 +1.66
15.763 -0.12 0.480 +1.52
15.737 -0.26 0.386 +1.22
15.722 0.00 0.714 +2.00
15.733 -0.01 0.741 +1.29
15.740 -0.29 0.763 +1.69
15.643 +0.13 0.369 +1.21
15.337 +0.69 0.383 +1.99
15.708 -0.23 0.253 +0.50
15.681 +0.02 0.117 +0.23
15.665 +0.10 0.094 +0.19
15.689 -0.02 0.069 +0.10
15.685 +0.07 0.059 +0.06
15.728 -0.10 0.070 +0.09
15.706 -0.06 0.044 +0.02
15.685 0.00 0.036 0.00
Relaxed:
P1; a 8.725, b 9.799, c 11.893, α 80.2, β 73.6, γ 76.1
K 0.471 0.468 0.001
K 0.517 0.966 0.535
K 0.665 0.118 0.850
Rb 0.968 0.965 0.003
Rb 0.371 0.872 0.224
K 0.836 0.752 0.676
Rb 0.872 0.350 0.235
Rb 0.296 0.302 0.662
V 0.267 0.706 0.569
V 0.429 0.443 0.306
V 0.609 0.130 0.208
V 0.240 0.203 0.010
V 0.910 0.397 0.917
V 0.075 0.025 0.656
V 0.777 0.225 0.553
V 0.930 0.942 0.313
V 0.114 0.637 0.195
V 0.726 0.708 0.017
V 0.409 0.875 0.901
V 0.591 0.524 0.667
Ag 0.139 0.637 0.857
Ag 0.198 0.188 0.357
Ag 0.691 0.688 0.358
Ag 0.010 0.492 0.489
O 0.396 0.779 0.460
O 0.278 0.795 0.877
O 0.727 0.754 0.144
O 0.314 0.575 0.220
O 0.608 0.081 0.083
O 0.063 0.824 0.208
O 0.605 0.577 0.786
O 0.847 0.787 0.905
O 0.207 0.100 0.552
O 0.036 0.265 0.996
O 0.020 0.485 0.802
O 0.299 0.019 0.987
O 0.304 0.364 0.414
O 0.479 0.059 0.317
O 0.045 0.016 0.361
O 0.382 0.577 0.656
O 0.146 0.634 0.522
O 0.137 0.835 0.664
O 0.920 0.307 0.464
O 0.791 0.319 0.881
O 0.240 0.227 0.144
O 0.812 0.072 0.227
O 0.119 0.599 0.064
O 0.557 0.319 0.205
O 0.067 0.083 0.778
O 0.362 0.292 0.909
O 0.715 0.600 0.555
O 0.523 0.758 0.997
O 0.527 0.934 0.775
O 0.783 0.520 0.019
O 0.815 0.852 0.420
O 0.976 0.564 0.296
O 0.549 0.513 0.353
O 0.872 0.069 0.632
O 0.667 0.185 0.478
O 0.646 0.335 0.663
K has 6 to 9 O at 2.59–3.13 Å; Rb has 8 or 9 O at 2.71–3.42 Å (uncounted ones from 3.32); V has 4 O at 1.62–1.81 Å; Ag has 4 to 6 O at 2.18–2.57 Å.
By those neighbours, the K polyhedra share corners and edges with one another and form chains; the Rb polyhedra share corners and edges with one another and form chains; the V polyhedra share corners with one another and form chains; the Ag polyhedra share edges with one another and form isolated groups. All the bonds between cations and anions together form a three-dimensional network.

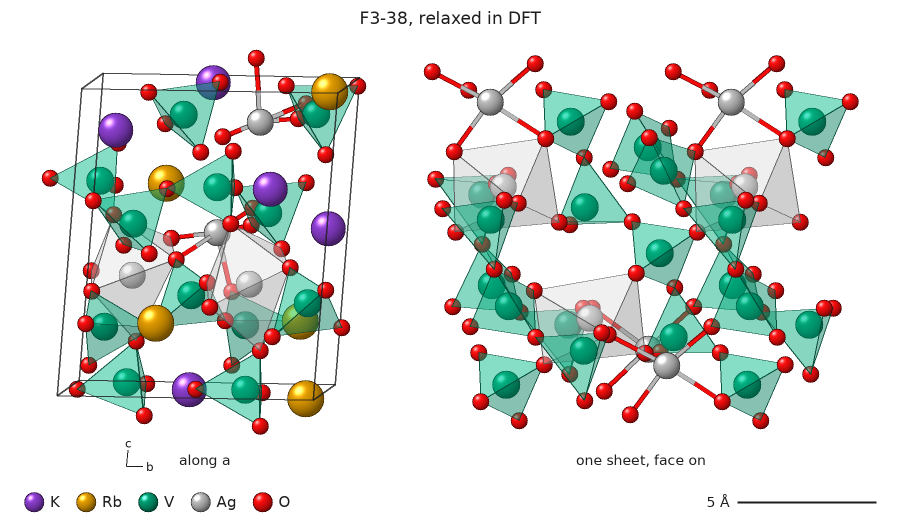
F3-38, relaxed in DFT, seen along a (left) and as one sheet, face on (right), with its conventional cell outlined. Polyhedra are drawn round V and Ag where four to nine neighbours enclose it, and the bonds of K and Rb are left out.

Volume 15.69 Å³/atom. Energy +15.8 meV/atom above DFT's lowest, where the learned potential had +13.8 above its own lowest of these.
On the final k-mesh, 3×3×2, the largest force is 0.038 eV/Å.
The gap is 2.18 eV, and the smallest direct one 2.19 eV.
The valence top lies at k = (0.000, 0.333, 0.500) in the calculated cell's axes, and is 64% Ag d, 25% O p and 8% V d. Its inverse masses along x, y and z are 0.09, 0.04 and 0.02 per electron mass.
The conduction bottom lies at k = (0.000, 0.000, 0.500) in the calculated cell's axes, and is 82% V d and 13% O p. Its inverse masses along x, y and z are 0.27, 0.21 and 0.04 per electron mass.
The relaxation and the bands in r²SCAN+rVV10 took 12560 s on 60 CPU cores (Intel(R) Xeon(R) Processor), not counting earlier runs of it.
In our DFT code, on that code's own k-mesh, r²SCAN without rVV10 gives a gap of 2.18 eV and the hybrid with 26.7% exact exchange 4.45 eV. That share is 1/ε∞, with ε∞ = 3.75 from r²SCAN's linear response for F1-1, since this one's own ε∞ wasn't calculated. Adding the shift gives 4.45 eV.
The density of states per eV and atom, smeared by 0.1 eV, against the energy in eV from the valence top. An orbital's share counts only what lies in the atoms' spheres. Energies with no states are left out. Columns: total, O p, V d, Ag d.
-5.4: 0.09 0.05 0.02 0.00
-5.2: 1.04 0.58 0.25 0.01
-5.0: 0.95 0.53 0.20 0.01
-4.8: 0.51 0.26 0.09 0.01
-4.6: 0.77 0.38 0.14 0.02
-4.4: 1.06 0.53 0.20 0.03
-4.2: 1.04 0.52 0.19 0.04
-4.0: 0.95 0.48 0.16 0.04
-3.8: 1.13 0.59 0.18 0.05
-3.6: 1.06 0.56 0.16 0.04
-3.4: 0.94 0.51 0.12 0.04
-3.2: 0.82 0.45 0.09 0.04
-3.0: 0.89 0.50 0.08 0.04
-2.8: 0.89 0.53 0.07 0.05
-2.6: 0.92 0.55 0.06 0.05
-2.4: 0.88 0.54 0.05 0.05
-2.2: 0.79 0.48 0.03 0.07
-2.0: 0.90 0.54 0.03 0.10
-1.8: 0.85 0.51 0.02 0.11
-1.6: 0.97 0.57 0.02 0.15
-1.4: 0.79 0.42 0.01 0.19
-1.2: 0.79 0.22 0.02 0.43
-1.0: 0.83 0.22 0.02 0.46
-0.8: 0.35 0.10 0.01 0.19
-0.6: 0.14 0.03 0.01 0.08
-0.4: 0.18 0.04 0.01 0.11
-0.2: 0.46 0.10 0.04 0.27
0.0: 0.34 0.08 0.03 0.20
0.2: 0.02 0.00 0.00 0.01
2.0: 0.01 0.00 0.01 0.00
2.2: 0.17 0.02 0.12 0.00
2.4: 0.48 0.07 0.32 0.00
2.6: 0.69 0.11 0.46 0.00
2.8: 0.58 0.09 0.39 0.00
3.0: 0.62 0.10 0.41 0.00
3.2: 0.84 0.14 0.56 0.01
3.4: 0.57 0.11 0.38 0.00
3.6: 0.26 0.05 0.17 0.00
3.8: 0.49 0.09 0.32 0.00
4.0: 0.58 0.10 0.35 0.00
4.2: 0.57 0.09 0.32 0.00
4.4: 0.42 0.07 0.22 0.00
4.6: 0.41 0.08 0.21 0.00
4.8: 0.55 0.11 0.28 0.00
5.0: 0.59 0.13 0.30 0.00
5.2: 0.81 0.19 0.42 0.00
5.4: 0.96 0.23 0.50 0.01
5.6: 0.52 0.13 0.25 0.00
5.8: 0.13 0.03 0.04 0.00
6.0: 0.14 0.03 0.02 0.00
6.2: 0.13 0.03 0.02 0.00

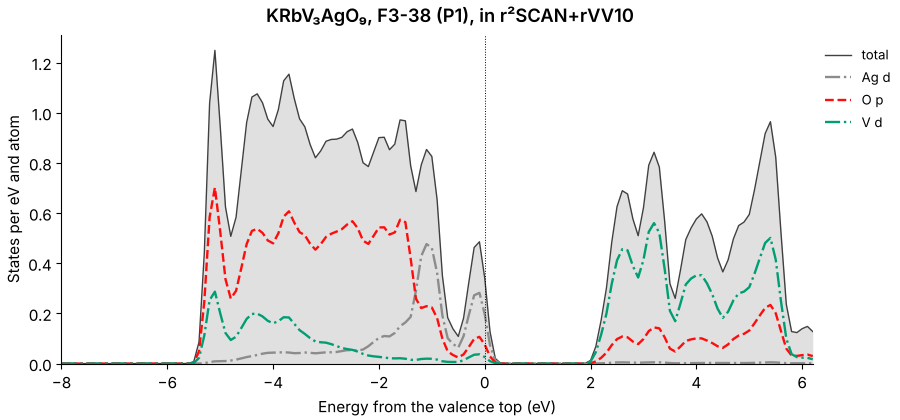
Density of states of F3-38, smeared by 0.1 eV. The gap on the k-mesh is 2.18 eV. The valence top has most weight on Ag d, and the conduction bottom on V d. No bands along a path were calculated for this cell of 60 atoms.

F3-389, an ordering of polymorph F3, has 60 atoms in the cell that was calculated.
Relaxed:
P1; a 8.750, b 9.749, c 11.826, α 81.1, β 74.5, γ 76.4
K 0.473 0.437 0.006
Rb 0.504 0.955 0.553
Rb 0.969 0.951 0.990
K 0.376 0.870 0.210
K 0.828 0.787 0.672
Rb 0.875 0.341 0.234
K 0.295 0.316 0.660
Rb 0.694 0.708 0.352
V 0.241 0.713 0.578
V 0.436 0.431 0.309
V 0.613 0.112 0.203
V 0.235 0.202 0.008
V 0.901 0.368 0.914
V 0.073 0.050 0.660
V 0.757 0.240 0.566
V 0.953 0.949 0.305
V 0.140 0.629 0.190
V 0.736 0.690 0.999
V 0.416 0.887 0.902
V 0.570 0.545 0.683
Ag 0.636 0.134 0.852
Ag 0.145 0.623 0.858
Ag 0.207 0.201 0.350
Ag 0.003 0.486 0.495
O 0.355 0.770 0.455
O 0.299 0.813 0.855
O 0.755 0.742 0.119
O 0.339 0.574 0.218
O 0.608 0.072 0.074
O 0.076 0.815 0.210
O 0.593 0.577 0.808
O 0.868 0.751 0.887
O 0.195 0.123 0.548
O 0.027 0.252 0.002
O 0.012 0.448 0.799
O 0.290 0.012 0.003
O 0.299 0.367 0.416
O 0.493 0.029 0.309
O 0.074 0.045 0.323
O 0.359 0.599 0.674
O 0.113 0.627 0.555
O 0.126 0.859 0.659
O 0.889 0.324 0.470
O 0.780 0.281 0.882
O 0.250 0.248 0.132
O 0.817 0.056 0.220
O 0.151 0.600 0.054
O 0.557 0.300 0.211
O 0.099 0.099 0.778
O 0.351 0.281 0.895
O 0.689 0.630 0.579
O 0.529 0.759 0.992
O 0.537 0.968 0.791
O 0.776 0.499 0.011
O 0.856 0.880 0.431
O 0.014 0.542 0.286
O 0.559 0.486 0.365
O 0.863 0.098 0.651
O 0.652 0.181 0.497
O 0.619 0.359 0.667
K has 7 or 8 O at 2.60–3.12 Å (uncounted ones from 3.19); Rb has 6 to 9 O at 2.65–3.22 Å (uncounted ones from 3.25); V has 4 O at 1.62–1.83 Å; Ag has 4 or 5 O at 2.14–2.67 Å (uncounted ones from 2.77).
By those neighbours, the K polyhedra share corners with one another and form isolated groups; the Rb polyhedra share corners, edges and faces with one another and form chains; the V polyhedra share corners with one another and form chains; the Ag polyhedra share corners with one another and form isolated groups. All the bonds between cations and anions together form a three-dimensional network.
Volume 15.67 Å³/atom. Energy +24.9 meV/atom above DFT's lowest, where the learned potential had +21.1 above its own lowest of these.
On the final k-mesh, 3×3×2, the largest force is 0.022 eV/Å.
The gap is 2.04 eV, and the smallest direct one 2.05 eV.
The valence top lies at k = (0.000, 0.333, 0.000) in the calculated cell's axes, and is 63% Ag d, 24% O p and 9% V d. Its inverse masses along x, y and z are 0.03, 0.01 and 0.05 per electron mass.
The conduction bottom lies at k = (0.000, 0.000, 0.500) in the calculated cell's axes, and is 81% V d and 14% O p. Its inverse masses along x, y and z are 0.23, 0.04 and 0.09 per electron mass.
The relaxation and the bands in r²SCAN+rVV10 took 8162 s on 60 CPU cores (AMD EPYC), not counting earlier runs of it.
In our DFT code, on that code's own k-mesh, r²SCAN without rVV10 gives a gap of 2.05 eV and the hybrid with 26.7% exact exchange 4.33 eV. That share is 1/ε∞, with ε∞ = 3.75 from r²SCAN's linear response for F1-1, since this one's own ε∞ wasn't calculated. Adding the shift gives 4.32 eV.

F4-1, one ordering of polymorph F4, has 60 atoms in the cell that was calculated.
Relaxed:
P1; a 8.228, b 10.387, c 11.240, α 87.6, β 84.4, γ 85.7
K 0.509 0.003 0.021
K 0.540 0.993 0.648
K 0.452 0.463 0.016
K 0.503 0.494 0.666
Rb 0.480 0.954 0.332
Rb 0.023 0.495 0.344
Rb 0.536 0.487 0.345
Rb 0.996 0.988 0.337
V 0.173 0.218 0.118
V 0.786 0.294 0.104
V 0.719 0.251 0.826
V 0.227 0.239 0.831
V 0.276 0.263 0.541
V 0.866 0.234 0.544
V 0.786 0.782 0.129
V 0.247 0.789 0.844
V 0.200 0.725 0.127
V 0.235 0.768 0.560
V 0.823 0.736 0.553
V 0.759 0.694 0.840
Ag 0.942 0.019 0.984
Ag 0.055 0.496 0.677
Ag 0.981 0.999 0.697
Ag 0.022 0.496 0.001
O 0.065 0.874 0.853
O 0.777 0.939 0.156
O 0.813 0.082 0.558
O 0.731 0.091 0.842
O 0.259 0.139 0.226
O 0.235 0.928 0.558
O 0.789 0.331 0.947
O 0.083 0.218 0.505
O 0.176 0.377 0.131
O 0.610 0.238 0.148
O 0.048 0.181 0.823
O 0.785 0.308 0.432
O 0.522 0.296 0.834
O 0.799 0.314 0.681
O 0.425 0.214 0.446
O 0.960 0.179 0.129
O 0.277 0.174 0.977
O 0.329 0.200 0.684
O 0.259 0.426 0.541
O 0.296 0.618 0.210
O 0.764 0.590 0.539
O 0.801 0.435 0.163
O 0.602 0.607 0.844
O 0.196 0.398 0.839
O 0.743 0.781 0.975
O 0.253 0.682 0.973
O 0.929 0.595 0.836
O 0.270 0.702 0.707
O 0.641 0.719 0.214
O 0.385 0.713 0.467
O 0.390 0.890 0.842
O 0.248 0.872 0.151
O 0.042 0.725 0.514
O 0.737 0.838 0.461
O 0.983 0.707 0.160
O 0.768 0.792 0.703
Rb has 8 or 9 O at 2.84–3.36 Å (uncounted ones from 3.45); K has 6 to 8 O at 2.58–3.16 Å (uncounted ones from 3.23); V has 4 O at 1.62–1.83 Å; Ag has 3 to 5 O at 2.23–2.65 Å.
By those neighbours, the Rb polyhedra share corners, edges and faces with one another and form sheets; the K polyhedra share corners and edges with one another and form isolated groups; the V polyhedra share corners with one another and form isolated groups; the Ag polyhedra share edges and faces with one another and form isolated groups. All the bonds between cations and anions together form a three-dimensional network.
Volume 15.88 Å³/atom. Energy +39.5 meV/atom above DFT's lowest, where the learned potential had +35.0 above its own lowest of these.
On the final k-mesh, 3×3×2, the largest force is 0.028 eV/Å.
The gap is 2.37 eV, and the smallest direct one 2.38 eV.
The valence top lies at k = (-0.333, 0.333, 0.000) in the calculated cell's axes, and is 56% Ag d, 35% O p and 6% V d. Its inverse masses along x, y and z are 0.03, 0.06 and 0.02 per electron mass.
The conduction bottom lies at k = (0.000, 0.000, 0.000) in the calculated cell's axes, and is 80% V d and 15% O p. Its inverse masses along x, y and z are 0.00, 0.15 and 0.03 per electron mass.
The relaxation and the bands in r²SCAN+rVV10 took 14732 s on 60 CPU cores (Intel(R) Xeon(R) Processor).
In our DFT code, on that code's own k-mesh, r²SCAN without rVV10 gives a gap of 2.37 eV and the hybrid with 26.7% exact exchange 4.69 eV. That share is 1/ε∞, with ε∞ = 3.75 from r²SCAN's linear response for F1-1, since this one's own ε∞ wasn't calculated. Adding the shift gives 4.68 eV.

F4-232, an ordering of polymorph F4, has 60 atoms in the cell that was calculated.
Relaxed:
P1; a 8.231, b 10.449, c 11.220, α 90.3, β 92.0, γ 92.1
K 0.507 0.010 0.354
K 0.993 0.983 0.028
K 0.063 0.493 0.665
K 0.086 0.996 0.673
Rb 0.534 0.002 0.988
Rb 0.581 0.990 0.663
Rb 0.558 0.500 0.684
Rb 0.484 0.527 0.341
V 0.235 0.768 0.883
V 0.840 0.710 0.869
V 0.723 0.763 0.168
V 0.218 0.756 0.175
V 0.207 0.775 0.453
V 0.813 0.731 0.448
V 0.827 0.215 0.851
V 0.224 0.216 0.181
V 0.215 0.261 0.890
V 0.193 0.270 0.452
V 0.785 0.254 0.425
V 0.749 0.326 0.137
Ag 0.435 0.519 0.000
Ag 0.027 0.523 0.326
Ag 0.952 0.006 0.340
Ag 0.054 0.509 0.004
O 0.044 0.146 0.205
O 0.840 0.059 0.829
O 0.658 0.817 0.476
O 0.729 0.918 0.202
O 0.359 0.853 0.804
O 0.197 0.114 0.473
O 0.799 0.751 0.018
O 0.001 0.831 0.463
O 0.270 0.611 0.874
O 0.695 0.752 0.778
O 0.031 0.801 0.191
O 0.821 0.608 0.537
O 0.530 0.719 0.149
O 0.787 0.669 0.297
O 0.312 0.846 0.560
O 0.029 0.795 0.832
O 0.264 0.827 0.032
O 0.309 0.808 0.317
O 0.199 0.616 0.471
O 0.359 0.348 0.833
O 0.653 0.342 0.487
O 0.864 0.552 0.856
O 0.583 0.409 0.116
O 0.210 0.597 0.167
O 0.779 0.229 0.008
O 0.206 0.306 0.046
O 0.907 0.428 0.161
O 0.281 0.310 0.311
O 0.685 0.264 0.762
O 0.292 0.347 0.559
O 0.354 0.103 0.165
O 0.245 0.106 0.877
O 0.986 0.327 0.450
O 0.780 0.107 0.483
O 0.020 0.293 0.819
O 0.724 0.236 0.270
Rb has 7 O at 2.75–3.17 Å; K has 7 or 8 O at 2.62–3.15 Å (uncounted ones from 3.17); V has 4 O at 1.61–1.84 Å; Ag has 2 or 5 O at 2.13–2.67 Å (uncounted ones from 2.63).
By those neighbours, the Rb polyhedra share corners and edges with one another and form chains; the K polyhedra share corners and faces with one another and form isolated groups and chains; the V polyhedra share corners with one another and form isolated groups; the Ag polyhedra share corners and edges with one another and form isolated groups. All the bonds between cations and anions together form a three-dimensional network.
Volume 16.06 Å³/atom. Energy +45.4 meV/atom above DFT's lowest, where the learned potential had +39.7 above its own lowest of these.
On the final k-mesh, 3×3×2, the largest force is 0.038 eV/Å.
The gap is 2.33 eV, and the smallest direct one 2.34 eV.
The valence top lies at k = (0.000, 0.000, 0.500) in the calculated cell's axes, and is 58% Ag d, 33% O p and 6% V d. Its inverse masses along x, y and z are 0.05, 0.16 and 0.01 per electron mass.
The conduction bottom lies at k = (0.333, 0.000, 0.500) in the calculated cell's axes, and is 79% V d and 15% O p. Its inverse masses along x, y and z are 0.03, 0.06 and 0.16 per electron mass.
The relaxation and the bands in r²SCAN+rVV10 took 6498 s on 60 CPU cores (AMD EPYC), not counting earlier runs of it.
In our DFT code, on that code's own k-mesh, r²SCAN without rVV10 gives a gap of 2.34 eV and the hybrid with 26.7% exact exchange 4.65 eV. That share is 1/ε∞, with ε∞ = 3.75 from r²SCAN's linear response for F1-1, since this one's own ε∞ wasn't calculated. Adding the shift gives 4.64 eV.

S1708, an ordered state, has 30 atoms in the cell that was calculated.
Relaxed:
P1; a 8.041, b 8.072, c 8.268, α 92.8, β 92.5, γ 90.3
K 0.277 0.740 0.751
K 0.513 0.987 0.487
Rb 0.741 0.208 0.193
Rb 0.022 0.480 0.482
V 0.764 0.788 0.781
V 0.239 0.749 0.220
V 0.800 0.723 0.194
V 0.236 0.236 0.781
V 0.798 0.221 0.741
V 0.266 0.184 0.190
Ag 0.524 0.486 0.485
Ag 0.515 0.492 0.975
O 0.719 0.556 0.270
O 0.320 0.395 0.694
O 0.609 0.704 0.665
O 0.732 0.272 0.558
O 0.315 0.689 0.397
O 0.410 0.270 0.318
O 0.312 0.233 0.988
O 0.750 0.009 0.764
O 0.022 0.707 0.210
O 0.015 0.260 0.765
O 0.282 0.964 0.209
O 0.732 0.744 0.987
O 0.286 0.060 0.689
O 0.945 0.721 0.724
O 0.081 0.248 0.234
O 0.744 0.889 0.299
O 0.704 0.334 0.881
O 0.326 0.650 0.066
Rb has 6 or 8 O at 2.75–3.04 Å; K has 6 or 8 O at 2.58–2.97 Å; V has 4 O at 1.63–1.80 Å; Ag has 2 or 6 O at 2.13–2.56 Å.
By those neighbours, the Rb polyhedra share faces with one another and form isolated groups; the K polyhedra share faces with one another and form isolated groups; the V polyhedra share corners with one another and form isolated groups; no two Ag share an anion. All the bonds between cations and anions together form a three-dimensional network.
Volume 17.85 Å³/atom. Energy +41.8 meV/atom above DFT's lowest, where the learned potential had +36.4 above its own lowest of these.
On the final k-mesh, 3×3×3, the largest force is 0.029 eV/Å.
The gap is 1.96 eV, and the smallest direct one 1.96 eV.
The valence top lies at V_2, and is 65% Ag d, 26% O p and 5% V d. Its inverse masses along x, y and z are 0.04, 0.06 and 0.30 per electron mass.
The conduction bottom lies at Γ, and is 79% V d and 17% O p. Its inverse masses along x, y and z are 0.12, 0.25 and 0.26 per electron mass.
The relaxation and the bands in r²SCAN+rVV10 took 2168 s on 60 CPU cores (AMD EPYC).
In our DFT code, on that code's own k-mesh, r²SCAN without rVV10 gives a gap of 1.97 eV and the hybrid with 26.7% exact exchange 4.29 eV. That share is 1/ε∞, with ε∞ = 3.75 from r²SCAN's linear response for F1-1, since this one's own ε∞ wasn't calculated. Adding the shift gives 4.29 eV.

S290, an ordered state, has 60 atoms in the cell that was calculated.
Relaxed:
P-1; a 7.034, b 9.499, c 14.356, α 90.6, β 90.6, γ 98.6
K 2i 0.709 0.797 0.182
K 2i 0.483 0.887 0.686
Rb 2i 0.647 0.558 0.834
Rb 2i 0.794 0.238 0.625
V 2i 0.135 0.558 0.921
V 2i 0.548 0.107 0.081
V 2i 0.775 0.230 0.914
V 2i 0.959 0.897 0.585
V 2i 0.601 0.574 0.587
V 2i 0.712 0.764 0.418
Ag 2i 0.039 0.106 0.156
Ag 2i 0.883 0.427 0.325
O 2i 0.948 0.133 0.902
O 2i 0.879 0.951 0.685
O 2i 0.916 0.416 0.947
O 2i 0.679 0.283 0.038
O 2i 0.712 0.073 0.158
O 2i 0.045 0.639 0.832
O 2i 0.550 0.389 0.333
O 2i 0.364 0.157 0.137
O 2i 0.564 0.085 0.946
O 2i 0.309 0.730 0.188
O 2i 0.283 0.453 0.885
O 2i 0.826 0.669 0.347
O 2i 0.912 0.917 0.450
O 2i 0.731 0.762 0.555
O 2i 0.792 0.527 0.638
O 2i 0.870 0.200 0.398
O 2i 0.518 0.609 0.457
O 2i 0.419 0.143 0.644
Rb has 7 O at 2.68–3.04 Å; K has 7 O at 2.56–2.99 Å; V has 5 O at 1.63–1.99 Å, not counting any longer bonds; Ag has 5 O at 2.28–2.58 Å.
By those neighbours, the Rb polyhedra share edges with one another and form isolated groups; the K polyhedra share edges with one another and form isolated groups; the V polyhedra share corners and edges with one another and form chains; the Ag polyhedra share corners with one another and form isolated groups. All the bonds between cations and anions together form a three-dimensional network.
Volume 15.80 Å³/atom. Energy +24.8 meV/atom above DFT's lowest, where the learned potential had +11.8 above its own lowest of these.
On the final k-mesh, 4×3×2, the largest force is 0.020 eV/Å.
The gap is 1.93 eV, and the smallest direct one 2.03 eV.
The valence top lies at k = (0.000, 0.333, 0.500) in the calculated cell's axes, and is 61% Ag d, 29% O p and 7% V d. Its inverse masses along x, y and z are 0.60, 0.04 and 0.08 per electron mass.
The conduction bottom lies at k = (0.500, 0.000, 0.000) in the calculated cell's axes, and is 83% V d and 12% O p. Its inverse masses along x, y and z are 0.23, 0.34 and 0.03 per electron mass.
The relaxation and the bands in r²SCAN+rVV10 took 11279 s on 60 CPU cores (AMD EPYC).
In our DFT code, on that code's own k-mesh, r²SCAN without rVV10 gives a gap of 1.96 eV and the hybrid with 26.7% exact exchange 4.29 eV. That share is 1/ε∞, with ε∞ = 3.75 from r²SCAN's linear response for F1-1, since this one's own ε∞ wasn't calculated. Adding the shift gives 4.26 eV.

S292, an ordered state of polymorph S315, has 60 atoms in the cell that was calculated.
Relaxed:
P21; a 7.007, b 14.361, c 9.524, α 90.0, β 98.3, γ 90.0
K 2a 0.608 0.316 0.452
K 2a 0.203 0.683 0.867
Rb 2a 0.285 0.368 0.097
Rb 2a 0.436 0.171 0.776
V 2a 0.685 0.584 0.895
V 2a 0.132 0.413 0.428
V 2a 0.367 0.578 0.556
V 2a 0.788 0.418 0.093
V 2a 0.049 0.579 0.220
V 2a 0.538 0.915 0.237
Ag 2a 0.877 0.655 0.558
Ag 2a 0.044 0.834 0.243
O 2a 0.552 0.635 0.507
O 2a 0.372 0.840 0.274
O 2a 0.478 0.550 0.747
O 2a 0.347 0.442 0.572
O 2a 0.209 0.311 0.380
O 2a 0.595 0.684 0.936
O 2a 0.031 0.171 0.700
O 2a 0.959 0.399 0.526
O 2a 0.234 0.536 0.379
O 2a 0.990 0.448 0.247
O 2a 0.903 0.344 0.003
O 2a 0.204 0.656 0.592
O 2a 0.860 0.600 0.800
O 2a 0.661 0.358 0.193
O 2a 0.824 0.553 0.080
O 2a 0.590 0.457 0.945
O 2a 0.279 0.357 0.811
O 2a 0.202 0.607 0.113
Rb has 7 O at 2.66–3.04 Å; K has 7 O at 2.59–3.05 Å; V has 5 O at 1.63–2.01 Å, not counting any longer bonds; Ag has 5 O at 2.27–2.64 Å.
By those neighbours, the Rb polyhedra share edges with one another and form isolated groups; the K polyhedra share edges with one another and form isolated groups; the V polyhedra share corners and edges with one another and form chains; the Ag polyhedra share corners with one another and form isolated groups. All the bonds between cations and anions together form a three-dimensional network.
Volume 15.81 Å³/atom. Energy +24.9 meV/atom above DFT's lowest, where the learned potential had +11.8 above its own lowest of these.
On the final k-mesh, 4×3×2, the largest force is 0.030 eV/Å.
The gap is 2.06 eV, and the smallest direct one 2.10 eV.
The valence top lies at k = (0.000, 0.333, 0.000) in the calculated cell's axes, and is 61% Ag d, 27% O p and 8% V d. Its inverse masses along x, y and z are 0.60, 0.10 and 0.08 per electron mass.
The conduction bottom lies at k = (0.500, 0.000, 0.000) in the calculated cell's axes, and is 83% V d and 12% O p, 2-fold degenerate or nearly so. Its inverse masses along x, y and z, as a mean over those bands, are 0.13, 0.15 and 0.20 per electron mass.
The relaxation and the bands in r²SCAN+rVV10 took 11948 s on 60 CPU cores (AMD EPYC).
In our DFT code, on that code's own k-mesh, r²SCAN without rVV10 gives a gap of 2.06 eV and the hybrid with 26.7% exact exchange 4.40 eV. That share is 1/ε∞, with ε∞ = 3.75 from r²SCAN's linear response for F1-1, since this one's own ε∞ wasn't calculated. Adding the shift gives 4.40 eV.

S315, an ordered state, has 60 atoms in the cell that was calculated.
Relaxed:
P1; a 6.918, b 9.513, c 14.418, α 90.7, β 90.6, γ 97.8
K 0.698 0.797 0.816
K 0.521 0.122 0.683
K 0.194 0.767 0.633
K 0.644 0.567 0.131
Rb 0.324 0.219 0.184
Rb 0.495 0.876 0.323
Rb 0.333 0.444 0.825
Rb 0.118 0.529 0.313
V 0.699 0.761 0.582
V 0.284 0.214 0.426
V 0.544 0.112 0.921
V 0.463 0.900 0.079
V 0.371 0.434 0.583
V 0.979 0.876 0.426
V 0.219 0.775 0.912
V 0.135 0.576 0.075
V 0.043 0.095 0.589
V 0.612 0.551 0.420
V 0.853 0.450 0.920
V 0.798 0.236 0.083
Ag 0.970 0.910 0.160
Ag 0.032 0.106 0.847
Ag 0.792 0.218 0.350
Ag 0.865 0.429 0.659
O 0.705 0.076 0.843
O 0.649 0.843 0.134
O 0.580 0.091 0.056
O 0.431 0.923 0.946
O 0.562 0.859 0.639
O 0.153 0.041 0.470
O 0.302 0.933 0.157
O 0.124 0.046 0.690
O 0.355 0.164 0.866
O 0.474 0.161 0.373
O 0.911 0.941 0.327
O 0.897 0.916 0.552
O 0.300 0.736 0.810
O 0.278 0.484 0.133
O 0.327 0.723 0.034
O 0.080 0.590 0.941
O 0.187 0.490 0.638
O 0.751 0.737 0.448
O 0.014 0.664 0.149
O 0.820 0.676 0.657
O 0.040 0.871 0.902
O 0.147 0.772 0.414
O 0.545 0.581 0.313
O 0.505 0.611 0.540
O 0.920 0.375 0.824
O 0.972 0.135 0.088
O 0.938 0.417 0.046
O 0.677 0.289 0.965
O 0.867 0.194 0.603
O 0.395 0.408 0.449
O 0.739 0.286 0.188
O 0.535 0.399 0.661
O 0.690 0.556 0.902
O 0.788 0.451 0.420
O 0.118 0.244 0.347
O 0.255 0.242 0.560
Rb has 7 O at 2.70–3.07 Å; K has 6 or 7 O at 2.55–3.08 Å (uncounted ones from 3.14); V has 5 O at 1.63–2.00 Å, not counting any longer bonds; Ag has 4 or 5 O at 2.22–2.48 Å.
By those neighbours, the Rb polyhedra share edges with one another and form isolated groups and chains; the K polyhedra share corners and edges with one another and form isolated groups and chains; the V polyhedra share corners and edges with one another and form chains; no two Ag share an anion. All the bonds between cations and anions together form a three-dimensional network.
Volume 15.67 Å³/atom. Energy +24.2 meV/atom above DFT's lowest, where the learned potential had +12.1 above its own lowest of these.
On the final k-mesh, 4×3×2, the largest force is 0.027 eV/Å.
The gap is 1.99 eV, and the smallest direct one 2.02 eV.
The valence top lies at k = (0.000, 0.333, 0.000) in the calculated cell's axes, and is 61% Ag d, 25% O p and 10% V d. Its inverse masses along x, y and z are 0.47, 0.11 and 0.01 per electron mass.
The conduction bottom lies at k = (0.500, 0.000, 0.000) in the calculated cell's axes, and is 83% V d and 12% O p. Its inverse masses along x, y and z are 0.05, -0.20 and 0.09 per electron mass.
The relaxation and the bands in r²SCAN+rVV10 took 15353 s on 60 CPU cores (Intel(R) Xeon(R) Processor).
In our DFT code, on that code's own k-mesh, r²SCAN without rVV10 gives a gap of 1.99 eV and the hybrid with 26.7% exact exchange 4.27 eV. That share is 1/ε∞, with ε∞ = 3.75 from r²SCAN's linear response for F1-1, since this one's own ε∞ wasn't calculated. Adding the shift gives 4.27 eV.

S336, an ordered state of polymorph S315, has 60 atoms in the cell that was calculated.
Relaxed:
P1; a 6.937, b 9.546, c 14.392, α 89.9, β 90.0, γ 81.8
K 0.693 0.211 0.185
K 0.140 0.453 0.685
K 0.201 0.221 0.366
K 0.631 0.444 0.866
Rb 0.302 0.795 0.818
Rb 0.509 0.101 0.676
Rb 0.529 0.870 0.318
Rb 0.324 0.563 0.176
V 0.710 0.228 0.421
V 0.295 0.767 0.576
V 0.537 0.897 0.077
V 0.451 0.113 0.919
V 0.381 0.552 0.419
V 0.990 0.108 0.578
V 0.211 0.235 0.086
V 0.122 0.437 0.921
V 0.047 0.890 0.416
V 0.622 0.430 0.586
V 0.843 0.557 0.078
V 0.784 0.775 0.916
Ag 0.959 0.104 0.842
Ag 0.030 0.905 0.150
Ag 0.802 0.760 0.650
Ag 0.874 0.561 0.342
O 0.705 0.933 0.152
O 0.638 0.167 0.866
O 0.566 0.920 0.942
O 0.420 0.087 0.052
O 0.569 0.139 0.361
O 0.165 0.945 0.533
O 0.290 0.081 0.840
O 0.112 0.938 0.312
O 0.351 0.844 0.132
O 0.481 0.820 0.632
O 0.925 0.039 0.677
O 0.904 0.070 0.452
O 0.295 0.271 0.189
O 0.263 0.526 0.860
O 0.316 0.289 0.964
O 0.072 0.420 0.056
O 0.194 0.498 0.366
O 0.761 0.245 0.557
O 0.000 0.349 0.848
O 0.832 0.316 0.348
O 0.032 0.141 0.097
O 0.153 0.214 0.593
O 0.538 0.394 0.689
O 0.517 0.376 0.464
O 0.908 0.625 0.177
O 0.956 0.876 0.911
O 0.927 0.594 0.952
O 0.668 0.720 0.034
O 0.876 0.789 0.411
O 0.413 0.578 0.552
O 0.720 0.727 0.812
O 0.543 0.584 0.340
O 0.681 0.451 0.093
O 0.801 0.524 0.596
O 0.128 0.732 0.652
O 0.266 0.744 0.442
Rb has 7 O at 2.69–2.97 Å; K has 6 or 7 O at 2.56–3.05 Å (uncounted ones from 3.14); V has 5 O at 1.63–2.00 Å, not counting any longer bonds; Ag has 4 or 5 O at 2.24–2.48 Å.
By those neighbours, the Rb polyhedra share edges with one another and form isolated groups; the K polyhedra share corners and edges with one another and form chains; the V polyhedra share corners and edges with one another and form chains; no two Ag share an anion. All the bonds between cations and anions together form a three-dimensional network.
Volume 15.72 Å³/atom. Energy +24.7 meV/atom above DFT's lowest, where the learned potential had +12.4 above its own lowest of these.
On the final k-mesh, 4×3×2, the largest force is 0.025 eV/Å.
The gap is 2.03 eV, and the smallest direct one 2.07 eV.
The valence top lies at k = (0.000, 0.333, 0.000) in the calculated cell's axes, and is 60% Ag d, 27% O p and 9% V d. Its inverse masses along x, y and z are 0.48, 0.10 and 0.07 per electron mass.
The conduction bottom lies at k = (0.500, 0.000, 0.000) in the calculated cell's axes, and is 83% V d and 12% O p, 2-fold degenerate or nearly so. Its inverse masses along x, y and z, as a mean over those bands, are 0.10, 0.18 and 0.14 per electron mass.
The relaxation and the bands in r²SCAN+rVV10 took 16919 s on 60 CPU cores (Intel(R) Xeon(R) Processor).
In our DFT code, on that code's own k-mesh, r²SCAN without rVV10 gives a gap of 2.03 eV and the hybrid with 26.7% exact exchange 4.33 eV. That share is 1/ε∞, with ε∞ = 3.75 from r²SCAN's linear response for F1-1, since this one's own ε∞ wasn't calculated. Adding the shift gives 4.34 eV.

S380, an ordered state of polymorph S290, has 60 atoms in the cell that was calculated.
Relaxed:
P1; a 6.914, b 9.472, c 14.459, α 92.3, β 91.9, γ 97.9
K 0.013 0.397 0.691
K 0.996 0.610 0.311
K 0.693 0.263 0.372
K 0.315 0.743 0.630
Rb 0.783 0.690 0.813
Rb 0.222 0.313 0.188
Rb 0.847 0.961 0.170
Rb 0.159 0.043 0.831
V 0.287 0.720 0.918
V 0.042 0.620 0.078
V 0.963 0.384 0.922
V 0.719 0.284 0.083
V 0.650 0.050 0.927
V 0.477 0.404 0.586
V 0.204 0.265 0.423
V 0.116 0.077 0.587
V 0.892 0.929 0.414
V 0.803 0.741 0.578
V 0.531 0.602 0.416
V 0.355 0.954 0.074
Ag 0.534 0.622 0.147
Ag 0.472 0.381 0.854
Ag 0.636 0.084 0.674
Ag 0.372 0.923 0.327
O 0.153 0.331 0.871
O 0.409 0.464 0.687
O 0.067 0.580 0.945
O 0.173 0.790 0.032
O 0.210 0.597 0.159
O 0.222 0.747 0.810
O 0.600 0.543 0.314
O 0.854 0.673 0.131
O 0.832 0.214 0.969
O 0.936 0.424 0.056
O 0.784 0.257 0.191
O 0.797 0.406 0.841
O 0.462 0.619 0.922
O 0.543 0.383 0.080
O 0.429 0.908 0.948
O 0.578 0.095 0.053
O 0.440 0.886 0.169
O 0.565 0.118 0.832
O 0.039 0.890 0.333
O 0.196 0.061 0.096
O 0.017 0.112 0.461
O 0.248 0.264 0.559
O 0.310 0.023 0.637
O 0.060 0.358 0.367
O 0.810 0.943 0.905
O 0.970 0.116 0.669
O 0.760 0.743 0.442
O 0.990 0.895 0.541
O 0.948 0.648 0.634
O 0.698 0.984 0.364
O 0.318 0.171 0.349
O 0.690 0.834 0.652
O 0.411 0.418 0.452
O 0.598 0.588 0.549
O 0.655 0.308 0.600
O 0.352 0.698 0.401
Rb has 7 O at 2.67–3.05 Å; K has 6 or 7 O at 2.57–2.96 Å; V has 5 O at 1.63–1.99 Å, not counting any longer bonds; Ag has 4 or 5 O at 2.22–2.61 Å (uncounted ones from 2.67).
By those neighbours, the Rb polyhedra share edges with one another and form isolated groups; the K polyhedra share edges with one another and form isolated groups; the V polyhedra share corners and edges with one another and form chains; no two Ag share an anion. All the bonds between cations and anions together form a three-dimensional network.
Volume 15.61 Å³/atom. Energy +24.8 meV/atom above DFT's lowest, where the learned potential had +12.8 above its own lowest of these.
On the final k-mesh, 4×3×2, the largest force is 0.027 eV/Å.
The gap is 1.92 eV, and the smallest direct one 2.01 eV.
The valence top lies at k = (0.000, 0.333, 0.500) in the calculated cell's axes, and is 59% Ag d, 30% O p and 7% V d. Its inverse masses along x, y and z are 0.49, 0.02 and 0.12 per electron mass.
The conduction bottom lies at k = (0.500, 0.000, 0.000) in the calculated cell's axes, and is 83% V d and 12% O p. Its inverse masses along x, y and z are 0.22, 0.28 and 0.03 per electron mass.
The relaxation and the bands in r²SCAN+rVV10 took 9028 s on 60 CPU cores (Intel(R) Xeon(R) Processor).
In our DFT code, on that code's own k-mesh, r²SCAN without rVV10 gives a gap of 1.95 eV and the hybrid with 26.7% exact exchange 4.26 eV. That share is 1/ε∞, with ε∞ = 3.75 from r²SCAN's linear response for F1-1, since this one's own ε∞ wasn't calculated. Adding the shift gives 4.23 eV.

S507, an ordered state of polymorph S516, has 60 atoms in the cell that was calculated.
Its relaxation, from the learned potential's structure, with the volume in Å³/atom, the pressure in GPa, the largest force in eV/Å and the energy in meV/atom above the last step's:
15.273 -1.22 0.212 +1.82
14.970 -0.54 0.230 +1.56
14.932 +0.08 0.151 +0.52
15.065 +0.11 0.104 +0.27
15.121 -0.15 0.162 +0.31
15.042 -0.10 0.057 +0.06
15.022 -0.01 0.072 +0.07
15.041 -0.01 0.032 0.00
Relaxed:
P1; a 7.648, b 11.580, c 11.889, α 65.5, β 76.3, γ 71.6
K 0.093 0.096 0.373
K 0.316 0.606 0.576
K 0.780 0.093 0.038
K 0.015 0.395 0.761
Rb 0.674 0.394 0.435
Rb 0.643 0.607 0.892
Rb 0.344 0.393 0.102
Rb 0.982 0.601 0.239
V 0.620 0.133 0.366
V 0.718 0.860 0.962
V 0.880 0.327 0.125
V 0.447 0.683 0.190
V 0.280 0.138 0.033
V 0.386 0.864 0.636
V 0.544 0.322 0.798
V 0.108 0.683 0.856
V 0.951 0.137 0.706
V 0.064 0.854 0.303
V 0.225 0.315 0.478
V 0.785 0.682 0.531
Ag 0.227 0.885 0.957
Ag 0.810 0.908 0.656
Ag 0.420 0.098 0.736
Ag 0.524 0.882 0.311
O 0.556 0.677 0.299
O 0.776 0.339 0.013
O 0.830 0.850 0.068
O 0.521 0.101 0.277
O 0.390 0.998 0.128
O 0.979 0.007 0.220
O 0.875 0.473 0.116
O 0.458 0.535 0.204
O 0.541 0.771 0.034
O 0.461 0.227 0.452
O 0.767 0.243 0.275
O 0.207 0.769 0.203
O 0.214 0.672 0.968
O 0.433 0.323 0.693
O 0.487 0.875 0.740
O 0.183 0.116 0.934
O 0.036 0.992 0.808
O 0.628 0.014 0.880
O 0.526 0.472 0.780
O 0.117 0.536 0.866
O 0.219 0.768 0.708
O 0.118 0.236 0.116
O 0.441 0.239 0.952
O 0.868 0.774 0.863
O 0.896 0.670 0.640
O 0.105 0.330 0.372
O 0.189 0.844 0.403
O 0.858 0.123 0.602
O 0.744 0.998 0.460
O 0.295 0.010 0.544
O 0.224 0.460 0.468
O 0.792 0.535 0.542
O 0.884 0.768 0.377
O 0.787 0.241 0.781
O 0.130 0.226 0.634
O 0.546 0.772 0.547
Rb has 8 or 9 O at 2.78–3.25 Å; K has 7 or 8 O at 2.52–3.09 Å; V has 4 O at 1.62–1.81 Å; Ag has 4 or 5 O at 2.23–2.66 Å (uncounted ones from 2.70).
By those neighbours, the Rb polyhedra share corners and edges with one another and form chains; the K polyhedra share corners, edges and faces with one another and form chains; the V polyhedra share corners with one another and form chains; the Ag polyhedra share corners with one another and form isolated groups. All the bonds between cations and anions together form a three-dimensional network.

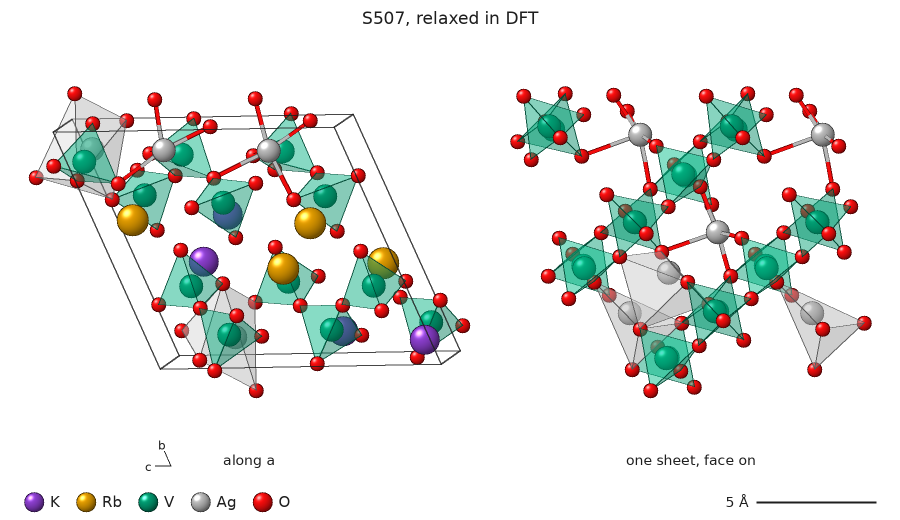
S507, relaxed in DFT, seen along a (left) and as one sheet, face on (right), with its conventional cell outlined. Polyhedra are drawn round V and Ag where four to nine neighbours enclose it, and the bonds of K and Rb are left out.

Volume 15.04 Å³/atom. Energy +15.7 meV/atom above DFT's lowest, where the learned potential had +13.8 above its own lowest of these.
On the final k-mesh, 3×3×2, the largest force is 0.029 eV/Å.
The gap is 2.21 eV, and the smallest direct one 2.22 eV.
The valence top lies at k = (0.000, 0.000, 0.500) in the calculated cell's axes, and is 59% Ag d, 34% O p and 4% V d. Its inverse masses along x, y and z are 0.13, 0.02 and 0.10 per electron mass.
The conduction bottom lies at k = (0.333, 0.333, 0.000) in the calculated cell's axes, and is 81% V d and 14% O p. Its inverse masses along x, y and z are 0.16, 0.12 and 0.17 per electron mass.
The relaxation and the bands in r²SCAN+rVV10 took 13854 s on 60 CPU cores (Intel(R) Xeon(R) Processor).
In our DFT code, on that code's own k-mesh, r²SCAN without rVV10 gives a gap of 2.22 eV and the hybrid with 26.7% exact exchange 4.58 eV. That share is 1/ε∞, with ε∞ = 3.75 from r²SCAN's linear response for F1-1, since this one's own ε∞ wasn't calculated. Adding the shift gives 4.57 eV.
The density of states per eV and atom, smeared by 0.1 eV, against the energy in eV from the valence top. An orbital's share counts only what lies in the atoms' spheres. Energies with no states are left out. Columns: total, O p, V d, Ag d.
-5.4: 0.20 0.11 0.05 0.00
-5.2: 1.34 0.74 0.31 0.01
-5.0: 0.73 0.40 0.15 0.01
-4.8: 0.43 0.22 0.07 0.01
-4.6: 0.81 0.40 0.15 0.01
-4.4: 0.99 0.50 0.18 0.03
-4.2: 1.01 0.50 0.17 0.04
-4.0: 0.87 0.43 0.14 0.04
-3.8: 0.88 0.45 0.14 0.04
-3.6: 0.89 0.47 0.15 0.03
-3.4: 0.89 0.48 0.14 0.04
-3.2: 0.92 0.51 0.13 0.04
-3.0: 0.91 0.52 0.10 0.04
-2.8: 0.96 0.55 0.08 0.06
-2.6: 1.04 0.61 0.07 0.07
-2.4: 1.00 0.61 0.06 0.06
-2.2: 0.82 0.50 0.04 0.06
-2.0: 0.92 0.54 0.03 0.13
-1.8: 0.97 0.55 0.03 0.17
-1.6: 0.85 0.47 0.02 0.17
-1.4: 0.96 0.46 0.02 0.28
-1.2: 1.02 0.33 0.02 0.50
-1.0: 0.67 0.19 0.01 0.37
-0.8: 0.42 0.12 0.01 0.24
-0.6: 0.17 0.05 0.00 0.09
-0.4: 0.08 0.02 0.00 0.05
-0.2: 0.32 0.08 0.02 0.18
0.0: 0.25 0.07 0.01 0.14
0.2: 0.02 0.00 0.00 0.01
2.0: 0.01 0.00 0.01 0.00
2.2: 0.21 0.03 0.14 0.00
2.4: 0.58 0.09 0.38 0.00
2.6: 0.46 0.08 0.30 0.00
2.8: 0.60 0.09 0.40 0.00
3.0: 0.75 0.12 0.50 0.00
3.2: 0.90 0.15 0.60 0.00
3.4: 0.48 0.09 0.32 0.00
3.6: 0.23 0.04 0.14 0.00
3.8: 0.59 0.10 0.37 0.00
4.0: 0.61 0.10 0.36 0.00
4.2: 0.55 0.09 0.32 0.00
4.4: 0.32 0.06 0.18 0.00
4.6: 0.47 0.10 0.25 0.00
4.8: 0.46 0.10 0.23 0.00
5.0: 0.52 0.12 0.27 0.00
5.2: 0.82 0.19 0.43 0.00
5.4: 0.90 0.22 0.48 0.00
5.6: 0.58 0.14 0.29 0.00
5.8: 0.23 0.06 0.09 0.00
6.0: 0.22 0.06 0.04 0.00
6.2: 0.17 0.05 0.03 0.00
6.4: 0.03 0.01 0.00 0.00
6.6: 0.06 0.01 0.00 0.00
6.8: 0.08 0.01 0.00 0.00
7.0: 0.07 0.01 0.00 0.00
7.2: 0.06 0.01 0.00 0.00
7.4: 0.16 0.02 0.00 0.00

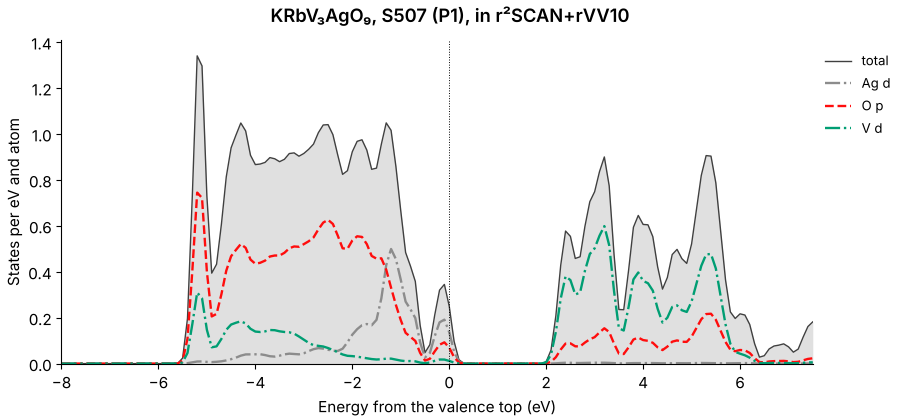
Density of states of S507, smeared by 0.1 eV. The gap on the k-mesh is 2.21 eV. The valence top has most weight on Ag d, and the conduction bottom on V d. No bands along a path were calculated for this cell of 60 atoms.

S655, an ordered state, has 60 atoms in the cell that was calculated.
Its relaxation, from the learned potential's structure, with the volume in Å³/atom, the pressure in GPa, the largest force in eV/Å and the energy in meV/atom above the last step's:
15.279 -1.22 0.206 +1.87
14.976 -0.56 0.228 +1.64
14.951 +0.12 0.128 +0.47
15.139 -0.01 0.166 +0.61
15.099 -0.07 0.070 +0.07
15.069 +0.04 0.060 +0.10
15.099 -0.08 0.071 +0.07
14.799 +0.63 0.090 +0.83
15.099 -0.08 0.071 +0.07
14.799 +0.63 0.090 +0.83
15.032 +0.08 0.091 +0.22
15.055 -0.01 0.018 0.00
Relaxed:
P1; a 7.644, b 11.371, c 11.871, α 67.6, β 76.2, γ 73.1
K 0.657 0.095 0.399
K 0.567 0.393 0.808
K 0.340 0.094 0.061
K 0.225 0.395 0.468
Rb 0.886 0.394 0.136
Rb 0.440 0.609 0.191
Rb 0.113 0.599 0.864
Rb 0.787 0.603 0.527
V 0.529 0.856 0.298
V 0.927 0.689 0.180
V 0.397 0.325 0.154
V 0.787 0.134 0.042
V 0.199 0.868 0.949
V 0.595 0.685 0.849
V 0.066 0.316 0.814
V 0.453 0.141 0.701
V 0.877 0.860 0.628
V 0.270 0.676 0.526
V 0.736 0.323 0.487
V 0.124 0.138 0.374
Ag 0.749 0.911 0.899
Ag 0.334 0.892 0.621
Ag 0.004 0.104 0.700
Ag 0.051 0.878 0.273
O 0.407 0.851 0.204
O 0.829 0.672 0.079
O 0.654 0.472 0.402
O 0.104 0.999 0.373
O 0.897 0.241 0.389
O 0.549 0.242 0.555
O 0.428 0.771 0.940
O 0.100 0.784 0.102
O 0.199 0.015 0.938
O 0.679 0.539 0.937
O 0.493 0.338 0.259
O 0.907 0.101 0.154
O 0.089 0.876 0.839
O 0.497 0.674 0.743
O 0.306 0.471 0.067
O 0.754 0.000 0.037
O 0.566 0.243 0.059
O 0.219 0.235 0.225
O 0.112 0.768 0.618
O 0.778 0.773 0.782
O 0.864 0.013 0.610
O 0.357 0.530 0.616
O 0.179 0.327 0.910
O 0.558 0.128 0.813
O 0.776 0.853 0.525
O 0.168 0.664 0.423
O 0.970 0.463 0.733
O 0.466 0.996 0.695
O 0.215 0.232 0.711
O 0.885 0.230 0.895
O 0.767 0.773 0.277
O 0.447 0.766 0.454
O 0.511 0.009 0.281
O 0.026 0.546 0.269
O 0.843 0.324 0.593
O 0.237 0.117 0.486
Rb has 8 or 9 O at 2.74–3.33 Å (uncounted ones from 3.36); K has 7 to 9 O at 2.54–3.25 Å (uncounted ones from 3.10); V has 4 O at 1.62–1.81 Å; Ag has 4 or 5 O at 2.24–2.71 Å (uncounted ones from 2.74).
By those neighbours, the Rb polyhedra share corners and edges with one another and form sheets; the K polyhedra share corners, edges and faces with one another and form sheets; the V polyhedra share corners with one another and form chains; the Ag polyhedra share corners with one another and form isolated groups. All the bonds between cations and anions together form a three-dimensional network.

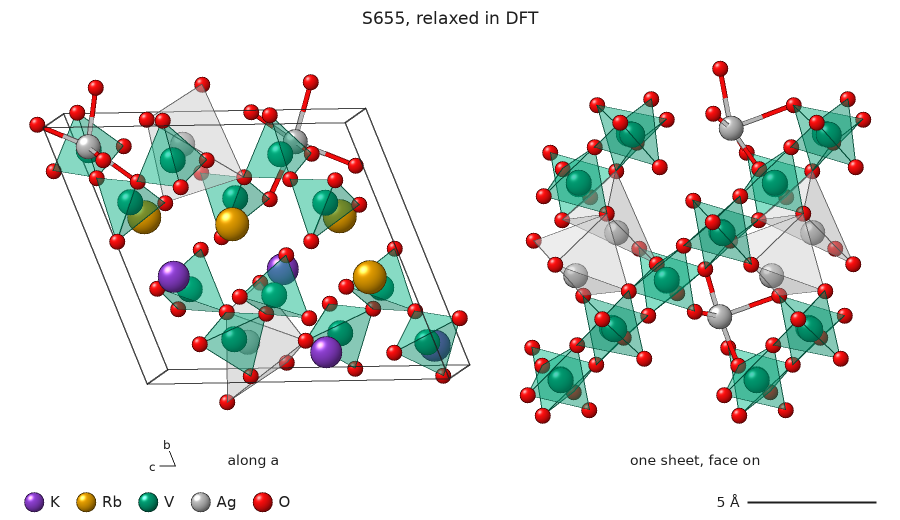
S655, relaxed in DFT, seen along a (left) and as one sheet, face on (right), with its conventional cell outlined. Polyhedra are drawn round V and Ag where four to nine neighbours enclose it, and the bonds of K and Rb are left out.

Volume 15.06 Å³/atom. Energy +16.9 meV/atom above DFT's lowest, where the learned potential had +14.7 above its own lowest of these.
On the final k-mesh, 3×3×2, the largest force is 0.017 eV/Å.
The gap is 2.26 eV, and direct to within 0.005 eV.
The valence top lies at k = (0.000, 0.333, 0.500) in the calculated cell's axes, and is 58% Ag d, 35% O p and 4% V d. Its inverse masses along x, y and z are 0.13, 0.02 and 0.11 per electron mass.
The conduction bottom lies at k = (0.333, 0.333, 0.000) in the calculated cell's axes, and is 81% V d and 14% O p. Its inverse masses along x, y and z are 0.20, 0.12 and 0.21 per electron mass.
The relaxation and the bands in r²SCAN+rVV10 took 7463 s on 60 CPU cores (AMD EPYC), not counting earlier runs of it.
In our DFT code, on that code's own k-mesh, r²SCAN without rVV10 gives a gap of 2.27 eV and the hybrid with 26.7% exact exchange 4.65 eV. That share is 1/ε∞, with ε∞ = 3.75 from r²SCAN's linear response for F1-1, since this one's own ε∞ wasn't calculated. Adding the shift gives 4.64 eV.
The density of states per eV and atom, smeared by 0.1 eV, against the energy in eV from the valence top. An orbital's share counts only what lies in the atoms' spheres. Energies with no states are left out. Columns: total, O p, V d, Ag d.
-5.4: 0.10 0.05 0.02 0.00
-5.2: 1.10 0.61 0.26 0.01
-5.0: 0.99 0.55 0.21 0.01
-4.8: 0.39 0.20 0.07 0.01
-4.6: 0.71 0.35 0.13 0.01
-4.4: 0.98 0.49 0.18 0.02
-4.2: 1.01 0.50 0.18 0.04
-4.0: 0.87 0.43 0.14 0.04
-3.8: 0.90 0.45 0.14 0.04
-3.6: 0.90 0.47 0.15 0.03
-3.4: 0.88 0.47 0.14 0.04
-3.2: 0.92 0.51 0.13 0.04
-3.0: 0.90 0.51 0.11 0.04
-2.8: 0.93 0.53 0.08 0.06
-2.6: 1.04 0.61 0.08 0.07
-2.4: 1.06 0.64 0.07 0.06
-2.2: 0.87 0.53 0.04 0.06
-2.0: 0.90 0.52 0.03 0.12
-1.8: 0.94 0.53 0.03 0.16
-1.6: 0.88 0.48 0.02 0.18
-1.4: 0.93 0.48 0.02 0.24
-1.2: 1.07 0.38 0.02 0.48
-1.0: 0.74 0.22 0.01 0.40
-0.8: 0.38 0.11 0.01 0.21
-0.6: 0.28 0.08 0.01 0.15
-0.4: 0.08 0.02 0.00 0.04
-0.2: 0.33 0.08 0.02 0.19
0.0: 0.26 0.07 0.01 0.14
0.2: 0.02 0.01 0.00 0.01
2.2: 0.13 0.02 0.08 0.00
2.4: 0.56 0.08 0.37 0.00
2.6: 0.46 0.08 0.30 0.00
2.8: 0.51 0.08 0.34 0.00
3.0: 0.72 0.11 0.48 0.00
3.2: 0.90 0.15 0.60 0.00
3.4: 0.63 0.11 0.42 0.00
3.6: 0.21 0.04 0.13 0.00
3.8: 0.53 0.09 0.32 0.00
4.0: 0.62 0.11 0.38 0.00
4.2: 0.57 0.09 0.33 0.00
4.4: 0.36 0.06 0.20 0.00
4.6: 0.42 0.09 0.22 0.00
4.8: 0.48 0.10 0.24 0.00
5.0: 0.48 0.11 0.25 0.00
5.2: 0.75 0.18 0.39 0.00
5.4: 0.90 0.22 0.48 0.00
5.6: 0.67 0.16 0.35 0.00
5.8: 0.31 0.08 0.13 0.00
6.0: 0.23 0.06 0.05 0.00
6.2: 0.19 0.05 0.03 0.00
6.4: 0.03 0.01 0.00 0.00
6.6: 0.06 0.01 0.00 0.00
6.8: 0.08 0.01 0.00 0.00
7.0: 0.07 0.01 0.00 0.00
7.2: 0.05 0.01 0.00 0.00
7.4: 0.15 0.02 0.00 0.00
7.6: 0.17 0.02 0.01 0.00

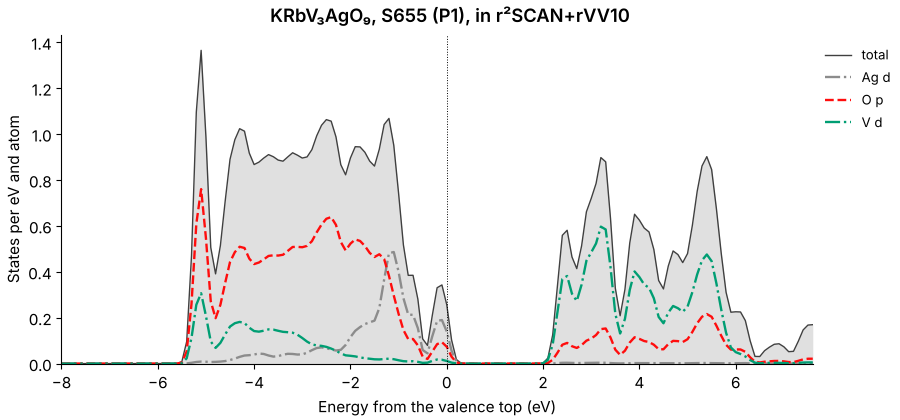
Density of states of S655, smeared by 0.1 eV. The gap on the k-mesh is 2.26 eV. The valence top has most weight on Ag d, and the conduction bottom on V d. No bands along a path were calculated for this cell of 60 atoms.

S938, an ordered state, has 60 atoms in the cell that was calculated.
Its relaxation, from the learned potential's structure, with the volume in Å³/atom, the pressure in GPa, the largest force in eV/Å and the energy in meV/atom above the last step's:
16.414 -1.08 0.269 +1.59
16.088 -0.43 0.267 +1.28
16.065 -0.09 0.366 +1.37
16.185 +0.33 0.248 +0.59
16.216 -0.13 0.086 +0.23
16.132 -0.10 0.163 +0.31
16.142 +0.02 0.055 +0.07
16.160 -0.14 0.059 +0.07
16.138 +0.01 0.024 0.00
Relaxed:
P1; a 10.015, b 10.075, c 11.413, α 73.5, β 73.2, γ 63.2
K 0.255 0.925 0.422
K 0.345 0.536 0.569
K 0.041 0.436 0.259
K 0.357 0.166 0.749
Rb 0.723 0.099 0.574
Rb 0.605 0.228 0.074
Rb 0.931 0.551 0.743
Rb 0.396 0.787 0.900
V 0.939 0.091 0.258
V 0.049 0.242 0.576
V 0.056 0.909 0.736
V 0.953 0.755 0.425
V 0.261 0.451 0.936
V 0.381 0.575 0.220
V 0.382 0.241 0.393
V 0.266 0.109 0.100
V 0.598 0.774 0.580
V 0.737 0.877 0.913
V 0.738 0.537 0.067
V 0.604 0.435 0.770
Ag 0.573 0.751 0.256
Ag 0.026 0.814 0.069
Ag 0.724 0.919 0.255
Ag 0.986 0.178 0.919
O 0.907 0.393 0.530
O 0.785 0.224 0.312
O 0.091 0.616 0.487
O 0.208 0.776 0.676
O 0.209 0.210 0.446
O 0.983 0.927 0.382
O 0.780 0.789 0.538
O 0.012 0.073 0.614
O 0.934 0.716 0.299
O 0.087 0.946 0.856
O 0.090 0.259 0.699
O 0.911 0.048 0.139
O 0.249 0.711 0.147
O 0.119 0.591 0.999
O 0.409 0.968 0.161
O 0.518 0.096 0.331
O 0.558 0.522 0.110
O 0.295 0.280 0.052
O 0.099 0.143 0.221
O 0.343 0.406 0.274
O 0.234 0.068 0.983
O 0.431 0.267 0.507
O 0.398 0.638 0.331
O 0.220 0.434 0.813
O 0.586 0.016 0.867
O 0.472 0.924 0.638
O 0.753 0.315 0.833
O 0.875 0.389 0.012
O 0.894 0.860 0.784
O 0.617 0.615 0.704
O 0.437 0.476 0.893
O 0.713 0.703 0.947
O 0.578 0.359 0.674
O 0.780 0.563 0.186
O 0.769 0.909 0.035
O 0.546 0.759 0.461
Rb has 8 O at 2.76–3.25 Å; K has 6 or 8 O at 2.59–3.09 Å; V has 4 O at 1.62–1.82 Å; Ag has 4 or 6 O at 2.17–2.59 Å; Ag–Ag contacts of 2.72 Å.
By those neighbours, the Rb polyhedra share edges with one another and form isolated groups; the K polyhedra share edges with one another and form isolated groups; the V polyhedra share corners with one another and form chains; the Ag polyhedra share corners, edges and faces with one another and form isolated groups. All the bonds between cations and anions together form a three-dimensional network.

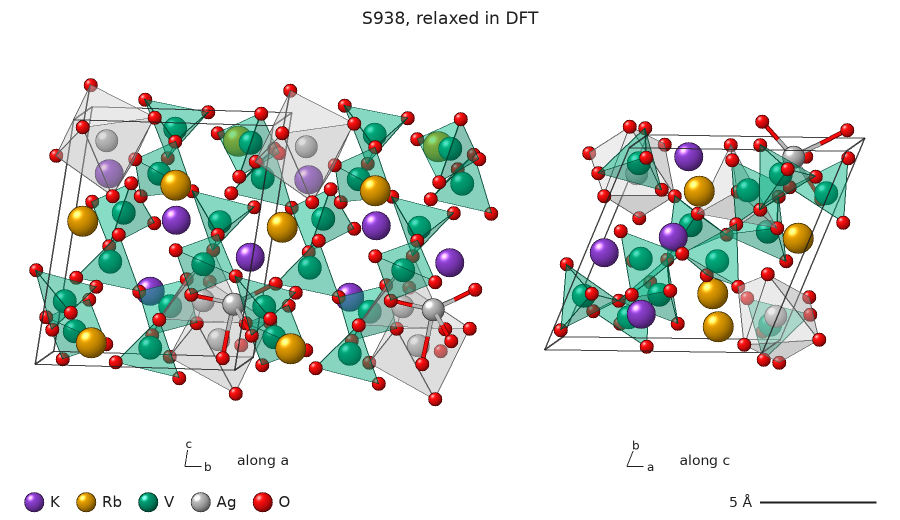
S938, relaxed in DFT, seen along a (left) and along c (right), with its conventional cell outlined. Polyhedra are drawn round V and Ag where four to nine neighbours enclose it, and the bonds of K and Rb are left out.

Volume 16.14 Å³/atom. Energy +18.5 meV/atom above DFT's lowest, where the learned potential had +16.0 above its own lowest of these.
On the final k-mesh, 3×3×2, the largest force is 0.023 eV/Å.
The gap is 2.10 eV, and the smallest direct one 2.11 eV.
The valence top lies at k = (-0.333, 0.333, 0.000) in the calculated cell's axes, and is 65% Ag d, 23% O p and 9% V d. Its inverse masses along x, y and z are 0.08, 0.04 and 0.01 per electron mass.
The conduction bottom lies at k = (0.000, 0.000, 0.000) in the calculated cell's axes, and is 82% V d and 13% O p. Its inverse masses along x, y and z are 0.21, 0.23 and 0.41 per electron mass.
The relaxation and the bands in r²SCAN+rVV10 took 12533 s on 60 CPU cores (AMD EPYC).
In our DFT code, on that code's own k-mesh, r²SCAN without rVV10 gives a gap of 2.11 eV and the hybrid with 26.7% exact exchange 4.37 eV. That share is 1/ε∞, with ε∞ = 3.75 from r²SCAN's linear response for F1-1, since this one's own ε∞ wasn't calculated. Adding the shift gives 4.37 eV.
The density of states per eV and atom, smeared by 0.1 eV, against the energy in eV from the valence top. An orbital's share counts only what lies in the atoms' spheres. Energies with no states are left out. Columns: total, O p, V d, Ag d.
-5.6: 0.01 0.00 0.00 0.00
-5.4: 0.45 0.25 0.11 0.00
-5.2: 1.26 0.70 0.29 0.01
-5.0: 0.62 0.34 0.12 0.01
-4.8: 0.64 0.32 0.12 0.03
-4.6: 0.98 0.48 0.18 0.04
-4.4: 1.11 0.55 0.20 0.05
-4.2: 1.06 0.52 0.18 0.06
-4.0: 0.99 0.50 0.16 0.05
-3.8: 1.08 0.56 0.16 0.06
-3.6: 1.00 0.53 0.13 0.06
-3.4: 0.92 0.49 0.10 0.06
-3.2: 0.89 0.49 0.09 0.06
-3.0: 0.86 0.49 0.08 0.06
-2.8: 0.88 0.51 0.06 0.07
-2.6: 0.95 0.54 0.06 0.10
-2.4: 0.91 0.52 0.05 0.10
-2.2: 0.87 0.51 0.03 0.10
-2.0: 0.97 0.58 0.03 0.12
-1.8: 0.93 0.56 0.02 0.13
-1.6: 0.76 0.43 0.02 0.15
-1.4: 0.70 0.33 0.01 0.22
-1.2: 0.63 0.21 0.01 0.30
-1.0: 0.63 0.18 0.02 0.33
-0.8: 0.36 0.11 0.01 0.18
-0.6: 0.17 0.04 0.01 0.10
-0.4: 0.32 0.07 0.02 0.19
-0.2: 0.16 0.03 0.01 0.10
0.0: 0.21 0.04 0.02 0.12
0.2: 0.02 0.00 0.00 0.01
2.0: 0.04 0.00 0.03 0.00
2.2: 0.37 0.05 0.25 0.00
2.4: 0.70 0.11 0.46 0.01
2.6: 0.55 0.09 0.37 0.00
2.8: 0.52 0.08 0.34 0.00
3.0: 0.77 0.13 0.51 0.01
3.2: 0.80 0.14 0.53 0.00
3.4: 0.31 0.06 0.20 0.00
3.6: 0.48 0.08 0.29 0.00
3.8: 0.58 0.10 0.37 0.00
4.0: 0.54 0.09 0.32 0.00
4.2: 0.47 0.08 0.26 0.00
4.4: 0.40 0.08 0.21 0.00
4.6: 0.46 0.09 0.24 0.00
4.8: 0.50 0.11 0.26 0.00
5.0: 0.70 0.16 0.36 0.00
5.2: 1.01 0.24 0.53 0.00
5.4: 0.73 0.18 0.37 0.00
5.6: 0.25 0.06 0.11 0.00
5.8: 0.14 0.03 0.03 0.00
6.0: 0.10 0.02 0.02 0.00
6.2: 0.08 0.02 0.01 0.00

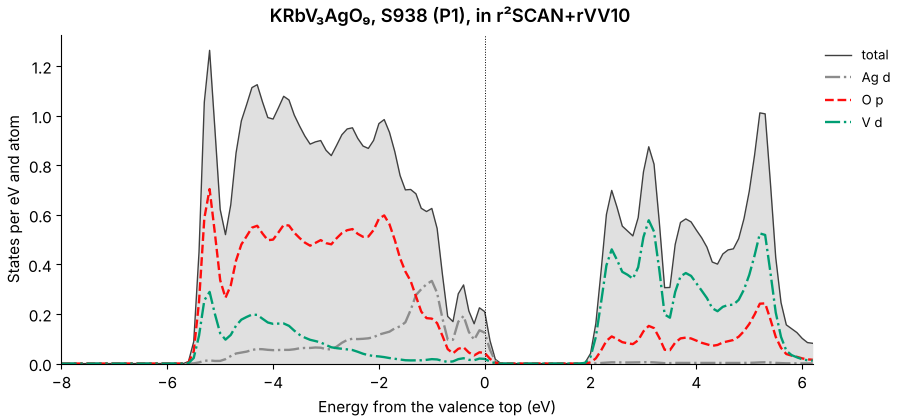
Density of states of S938, smeared by 0.1 eV. The gap on the k-mesh is 2.10 eV. The valence top has most weight on Ag d, and the conduction bottom on V d. No bands along a path were calculated for this cell of 60 atoms.
